# The electronic structure of KRbNb3TlO9, state by state (part 2 of 2)

The nominal charges in KRbNb3TlO9 are K +1, Rb +1, Nb +5, Tl +1 and O -2. A search with a learned interatomic potential found its low states, of which a few were chosen to stand for the rest. The states were relaxed in DFT (VASP 6.6.1, r²SCAN+rVV10, PAW, a cutoff of 600 eV, no spin-orbit coupling and no U), keeping their symmetry. They were picked by the potential's energies, as the lowest states of the close polymorphs and of some unlike ones, with samples of the orderings, so some low states are left out. The relaxations used a coarser k-mesh than the final energies and bands. A structure is given by its space group, its conventional cell in Å and degrees, and one atom of each site, with its Wyckoff position and fractional coordinates. Wave vectors and meshes refer to the primitive cell that was calculated, which isn't always the one printed. An atom's neighbours are those within 1.2 times the distance of its nearest, with each distance scaled by the two atoms' covalent radii, and any within the sum of those radii.

F2-230, an ordering of polymorph F2, has 60 atoms in the cell that was calculated.
Its relaxation, from the learned potential's structure, with the volume in Å³/atom, the pressure in GPa, the largest force in eV/Å and the energy in meV/atom above the last step's:
13.290 +1.69 0.469 +5.62
13.372 +0.11 0.227 +1.05
13.379 +0.15 0.177 +0.10
13.392 +0.49 0.213 -0.65
13.438 +0.30 0.129 -1.06
13.461 -0.15 0.081 -1.26
13.451 -0.07 0.041 -1.37
13.430 -0.04 0.044 -1.41
13.428 +0.03 0.025 -1.42
13.428 +0.09 0.183 +0.81
13.372 +0.03 0.059 +0.05
13.361 +0.03 0.014 0.00
Relaxed:
P1; a 8.185, b 8.207, c 11.934, α 90.0, β 90.0, γ 89.7
K 0.194 0.695 0.640
Rb 0.193 0.194 0.307
K 0.695 0.695 0.973
Rb 0.693 0.193 0.972
Rb 0.694 0.193 0.640
K 0.696 0.696 0.307
Rb 0.693 0.193 0.307
K 0.695 0.695 0.640
Nb 0.455 0.455 0.140
Nb 0.952 0.456 0.474
Nb 0.454 0.456 0.806
Nb 0.951 0.455 0.140
Nb 0.454 0.456 0.473
Nb 0.952 0.456 0.806
Nb 0.951 0.953 0.140
Nb 0.454 0.951 0.474
Nb 0.953 0.952 0.806
Nb 0.455 0.952 0.140
Nb 0.952 0.951 0.474
Nb 0.454 0.951 0.806
Tl 0.196 0.198 0.972
Tl 0.196 0.698 0.974
Tl 0.195 0.697 0.306
Tl 0.196 0.197 0.640
O 0.930 0.435 0.307
O 0.681 0.438 0.140
O 0.934 0.179 0.140
O 0.930 0.437 0.640
O 0.180 0.440 0.475
O 0.932 0.681 0.475
O 0.436 0.435 0.973
O 0.681 0.441 0.806
O 0.935 0.178 0.806
O 0.436 0.434 0.307
O 0.180 0.436 0.140
O 0.929 0.680 0.140
O 0.434 0.436 0.640
O 0.681 0.441 0.474
O 0.936 0.178 0.473
O 0.929 0.436 0.972
O 0.181 0.441 0.804
O 0.932 0.681 0.804
O 0.436 0.931 0.306
O 0.180 0.936 0.141
O 0.443 0.681 0.140
O 0.435 0.928 0.640
O 0.681 0.932 0.473
O 0.439 0.179 0.474
O 0.929 0.929 0.973
O 0.181 0.930 0.804
O 0.439 0.682 0.805
O 0.931 0.931 0.306
O 0.681 0.933 0.140
O 0.440 0.179 0.140
O 0.930 0.927 0.640
O 0.181 0.932 0.474
O 0.439 0.682 0.475
O 0.437 0.930 0.973
O 0.681 0.932 0.806
O 0.440 0.179 0.806
K has 12 O at 2.72–3.04 Å; Rb has 12 O at 2.78–3.05 Å; Nb has 6 O at 1.85–2.29 Å; Tl has 12 O at 2.75–3.11 Å.
By those neighbours, the K polyhedra share corners and faces with one another and form sheets; the Rb polyhedra share corners and faces with one another and form sheets; the Nb polyhedra share corners with one another and form a three-dimensional network; the Tl polyhedra share corners and faces with one another and form sheets. All the bonds between cations and anions together form a three-dimensional network.

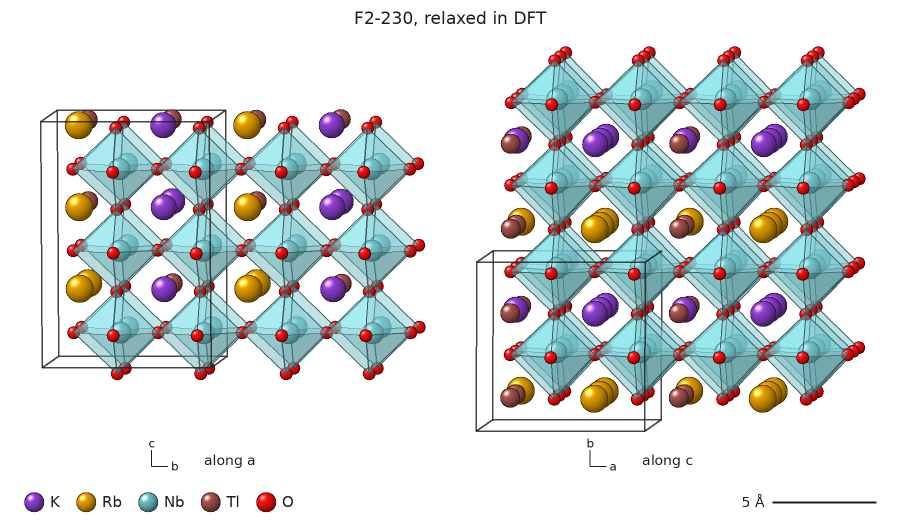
F2-230, relaxed in DFT, seen along a (left) and along c (right), with its conventional cell outlined. Polyhedra are drawn round Nb, and the bonds of K, Rb and Tl are left out.

Volume 13.36 Å³/atom. Energy +0.8 meV/atom above DFT's lowest, where the learned potential had +1.9 above its own lowest of these.
On the final k-mesh, 3×3×2, the largest force is 0.015 eV/Å.
The gap is 1.57 eV, and direct.
The valence top lies at k = (0.000, 0.000, 0.000) in the calculated cell's axes, and is 48% Tl s, 46% O p and 4% Nb d. Its inverse masses along x, y and z are 0.34, 1.07 and 0.22 per electron mass.
The conduction bottom lies at k = (0.000, 0.000, 0.000) in the calculated cell's axes, and is 85% Nb d and 10% O p. Its inverse masses along x, y and z are 1.32, 1.10 and 2.65 per electron mass.
The relaxation and the bands in r²SCAN+rVV10 took 11815 s on 60 CPU cores (AMD EPYC).
In our DFT code, on that code's own k-mesh, r²SCAN without rVV10 gives a gap of 1.58 eV and the hybrid with 18.9% exact exchange 2.70 eV. That share is 1/ε∞, with ε∞ = 5.30 from r²SCAN's linear response for a separately relaxed structure of the compound. Adding the shift gives 2.69 eV.
The bands nearest the valence top, in eV from it:
Γ: -1.27 -1.26 -1.25 -1.25 -1.01 -0.82 -0.29 0.00 1.57 1.83 1.89 2.06 2.08 2.09 2.11 2.98
X: -1.13 -1.10 -1.07 -1.05 -1.03 -0.60 -0.36 -0.02 1.91 1.93 2.12 2.13 2.14 2.15 2.16 2.20
Y: -1.30 -1.28 -1.27 -1.25 -0.57 -0.55 -0.49 -0.42 1.77 1.79 2.66 2.69 2.72 2.73 2.75 2.77
Z: -1.34 -1.31 -1.28 -1.25 -0.82 -0.77 -0.40 -0.08 1.79 1.88 2.63 2.67 2.71 2.72 2.73 2.76
R: -1.56 -1.55 -1.53 -1.51 -0.70 -0.65 -0.62 -0.60 2.71 2.73 2.74 2.77 2.81 2.82 2.84 2.85
T: -1.60 -1.58 -1.58 -1.57 -0.71 -0.69 -0.60 -0.57 2.53 2.57 2.67 2.69 2.82 2.85 2.95 3.02
U: -1.62 -1.53 -1.13 -1.06 -1.01 -0.63 -0.36 -0.04 2.07 2.09 2.16 2.17 2.69 2.71 2.72 2.77
V: -1.61 -1.57 -1.08 -1.06 -0.58 -0.55 -0.49 -0.43 2.09 2.10 2.11 2.13 2.71 2.72 2.75 2.77
0.2 of the way from Γ to X: -1.26 -1.22 -1.20 -1.19 -1.01 -0.80 -0.30 0.00 1.60 1.84 1.89 2.02 2.08 2.11 2.12 2.80
0.4 of the way from Γ to X: -1.21 -1.16 -1.14 -1.13 -1.03 -0.75 -0.31 -0.01 1.68 1.87 1.91 1.98 2.05 2.12 2.14 2.61
0.6 of the way from Γ to X: -1.17 -1.12 -1.10 -1.08 -1.04 -0.68 -0.33 -0.01 1.81 1.90 1.92 1.98 2.02 2.13 2.17 2.45
0.8 of the way from Γ to X: -1.14 -1.10 -1.08 -1.06 -1.03 -0.63 -0.35 -0.02 1.90 1.97 1.97 2.02 2.06 2.13 2.20 2.30
0.2 of the way from Y to Γ: -1.30 -1.28 -1.27 -1.25 -0.65 -0.61 -0.47 -0.32 1.75 1.80 2.48 2.49 2.50 2.53 2.56 2.93
0.4 of the way from Y to Γ: -1.30 -1.28 -1.27 -1.25 -0.76 -0.71 -0.40 -0.19 1.71 1.82 2.24 2.30 2.31 2.33 2.33 3.04
0.6 of the way from Y to Γ: -1.29 -1.28 -1.27 -1.25 -0.89 -0.77 -0.34 -0.09 1.65 1.83 2.05 2.17 2.17 2.18 2.19 3.02
0.8 of the way from Y to Γ: -1.28 -1.27 -1.26 -1.25 -0.97 -0.81 -0.30 -0.02 1.60 1.83 1.93 2.08 2.10 2.11 2.12 2.99
0.2 of the way from Γ to Z: -1.28 -1.27 -1.27 -1.25 -0.98 -0.82 -0.30 -0.01 1.60 1.87 1.90 2.08 2.10 2.11 2.12 2.99
0.4 of the way from Γ to Z: -1.31 -1.30 -1.27 -1.25 -0.92 -0.82 -0.33 -0.03 1.67 1.88 2.02 2.15 2.16 2.17 2.19 3.02
0.6 of the way from Γ to Z: -1.33 -1.31 -1.28 -1.25 -0.85 -0.81 -0.36 -0.05 1.74 1.88 2.22 2.28 2.29 2.30 2.32 3.04
0.8 of the way from Γ to Z: -1.34 -1.31 -1.28 -1.25 -0.82 -0.78 -0.39 -0.07 1.78 1.88 2.46 2.48 2.48 2.51 2.52 2.93
0.2 of the way from R to Γ: -1.53 -1.44 -1.42 -1.36 -0.75 -0.68 -0.59 -0.45 2.50 2.54 2.57 2.60 2.64 2.72 2.75 2.92
0.4 of the way from R to Γ: -1.38 -1.31 -1.29 -1.25 -0.84 -0.65 -0.49 -0.28 2.22 2.26 2.27 2.34 2.44 2.61 2.64 2.70
0.6 of the way from R to Γ: -1.29 -1.24 -1.22 -1.19 -0.91 -0.70 -0.40 -0.13 1.90 2.04 2.07 2.15 2.27 2.35 2.36 2.74
0.8 of the way from R to Γ: -1.28 -1.23 -1.21 -1.20 -0.97 -0.79 -0.32 -0.03 1.66 1.89 1.93 2.07 2.13 2.16 2.18 2.82
0.2 of the way from Γ to T: -1.30 -1.28 -1.27 -1.25 -0.95 -0.81 -0.32 -0.03 1.63 1.88 1.93 2.10 2.14 2.15 2.17 3.00
0.4 of the way from Γ to T: -1.34 -1.32 -1.30 -1.28 -0.85 -0.79 -0.39 -0.13 1.80 2.00 2.05 2.21 2.31 2.32 2.34 3.07
0.6 of the way from Γ to T: -1.41 -1.40 -1.37 -1.35 -0.78 -0.74 -0.49 -0.28 2.06 2.19 2.23 2.38 2.56 2.58 2.60 3.14
0.8 of the way from Γ to T: -1.52 -1.50 -1.46 -1.45 -0.75 -0.68 -0.60 -0.45 2.35 2.41 2.45 2.60 2.85 2.89 2.92 2.98
0.2 of the way from U to Γ: -1.44 -1.41 -1.14 -1.07 -1.01 -0.64 -0.37 -0.04 1.96 2.05 2.20 2.30 2.46 2.52 2.56 2.59
0.4 of the way from U to Γ: -1.31 -1.28 -1.16 -1.09 -1.00 -0.66 -0.37 -0.04 1.87 1.97 2.19 2.21 2.29 2.32 2.39 2.48
0.6 of the way from U to Γ: -1.24 -1.21 -1.19 -1.13 -0.99 -0.73 -0.34 -0.03 1.76 1.91 2.04 2.07 2.12 2.19 2.23 2.66
0.8 of the way from U to Γ: -1.26 -1.23 -1.21 -1.19 -0.99 -0.80 -0.31 -0.01 1.63 1.88 1.90 2.04 2.09 2.12 2.14 2.81
0.2 of the way from Γ to V: -1.27 -1.22 -1.21 -1.19 -0.99 -0.79 -0.31 -0.03 1.62 1.84 1.93 2.05 2.09 2.13 2.14 2.81
0.4 of the way from Γ to V: -1.28 -1.21 -1.16 -1.13 -0.93 -0.69 -0.35 -0.10 1.75 1.86 2.05 2.12 2.13 2.20 2.24 2.66
0.6 of the way from Γ to V: -1.35 -1.29 -1.11 -1.09 -0.83 -0.59 -0.40 -0.22 1.86 1.92 2.20 2.23 2.32 2.34 2.42 2.48
0.8 of the way from Γ to V: -1.48 -1.42 -1.09 -1.06 -0.71 -0.53 -0.44 -0.37 1.97 2.00 2.21 2.28 2.48 2.54 2.57 2.60
The density of states per eV and atom, smeared by 0.1 eV, against the energy in eV from the valence top. An orbital's share counts only what lies in the atoms' spheres. Energies with no states are left out. Columns: total, O p, Tl s, Tl p, K d, Rb d, Nb s, Nb d.
-6.4: 0.09 0.03 0.01 0.00 0.00 0.00 0.00 0.01
-6.2: 0.43 0.19 0.03 0.00 0.00 0.00 0.01 0.08
-6.0: 0.58 0.27 0.03 0.00 0.00 0.00 0.02 0.11
-5.8: 0.43 0.20 0.02 0.00 0.00 0.00 0.02 0.07
-5.6: 0.47 0.24 0.01 0.00 0.00 0.00 0.02 0.09
-5.4: 0.67 0.36 0.01 0.00 0.00 0.00 0.03 0.12
-5.2: 0.67 0.36 0.01 0.00 0.00 0.00 0.05 0.10
-5.0: 0.40 0.21 0.00 0.00 0.00 0.00 0.04 0.05
-4.8: 0.45 0.22 0.00 0.00 0.00 0.00 0.02 0.05
-4.6: 0.60 0.30 0.00 0.00 0.00 0.00 0.02 0.07
-4.4: 0.77 0.39 0.00 0.00 0.00 0.00 0.02 0.09
-4.2: 0.79 0.41 0.00 0.00 0.00 0.00 0.02 0.09
-4.0: 0.74 0.40 0.00 0.00 0.00 0.00 0.01 0.09
-3.8: 1.02 0.56 0.00 0.00 0.00 0.00 0.02 0.11
-3.6: 0.82 0.46 0.00 0.00 0.00 0.00 0.01 0.08
-3.4: 0.77 0.45 0.00 0.00 0.00 0.00 0.02 0.06
-3.2: 0.68 0.41 0.00 0.00 0.00 0.00 0.02 0.05
-3.0: 0.73 0.45 0.01 0.00 0.00 0.00 0.02 0.04
-2.8: 0.63 0.40 0.01 0.00 0.00 0.00 0.01 0.03
-2.6: 0.56 0.37 0.00 0.00 0.00 0.00 0.01 0.02
-2.4: 1.02 0.69 0.01 0.00 0.00 0.00 0.01 0.04
-2.2: 1.04 0.73 0.01 0.00 0.00 0.00 0.01 0.02
-2.0: 1.51 1.08 0.00 0.00 0.00 0.00 0.00 0.02
-1.8: 0.64 0.46 0.00 0.00 0.00 0.00 0.00 0.01
-1.6: 0.42 0.32 0.00 0.00 0.00 0.00 0.00 0.00
-1.4: 0.68 0.52 0.00 0.00 0.00 0.00 0.00 0.00
-1.2: 0.31 0.23 0.00 0.00 0.00 0.00 0.00 0.00
-1.0: 0.12 0.07 0.02 0.00 0.00 0.00 0.00 0.00
-0.8: 0.17 0.06 0.07 0.00 0.00 0.00 0.00 0.01
-0.6: 0.16 0.06 0.06 0.00 0.00 0.00 0.00 0.01
-0.4: 0.17 0.06 0.07 0.00 0.00 0.00 0.00 0.01
-0.2: 0.08 0.03 0.03 0.00 0.00 0.00 0.00 0.00
0.0: 0.04 0.02 0.02 0.00 0.00 0.00 0.00 0.00
1.6: 0.02 0.00 0.00 0.00 0.00 0.00 0.00 0.01
1.8: 0.07 0.01 0.00 0.00 0.00 0.00 0.00 0.04
2.0: 0.15 0.02 0.00 0.00 0.00 0.00 0.00 0.09
2.2: 0.29 0.04 0.00 0.00 0.00 0.00 0.00 0.17
2.4: 0.47 0.06 0.00 0.00 0.00 0.00 0.00 0.27
2.6: 0.39 0.05 0.00 0.00 0.00 0.00 0.00 0.23
2.8: 0.11 0.02 0.00 0.00 0.00 0.00 0.00 0.06
3.0: 0.21 0.04 0.00 0.00 0.00 0.00 0.00 0.12
3.2: 0.80 0.15 0.00 0.00 0.00 0.00 0.00 0.47
3.4: 0.78 0.14 0.00 0.00 0.00 0.00 0.00 0.45
3.6: 0.55 0.11 0.00 0.00 0.00 0.00 0.00 0.32
3.8: 0.81 0.16 0.00 0.00 0.00 0.00 0.00 0.48
4.0: 0.49 0.09 0.00 0.00 0.00 0.00 0.00 0.29
4.2: 0.43 0.08 0.00 0.00 0.00 0.00 0.00 0.26
4.4: 0.27 0.05 0.00 0.00 0.00 0.00 0.00 0.17
4.6: 0.12 0.02 0.00 0.00 0.00 0.00 0.00 0.08
4.8: 0.03 0.01 0.00 0.00 0.00 0.00 0.00 0.02
5.0: 0.09 0.00 0.00 0.00 0.00 0.00 0.00 0.06
5.2: 0.10 0.01 0.00 0.01 0.00 0.00 0.00 0.05
5.4: 0.23 0.02 0.00 0.02 0.00 0.00 0.01 0.10
5.6: 0.33 0.03 0.00 0.03 0.00 0.00 0.01 0.15
5.8: 0.31 0.03 0.00 0.04 0.00 0.00 0.01 0.12
6.0: 0.28 0.03 0.00 0.05 0.00 0.00 0.01 0.07
6.2: 0.33 0.04 0.00 0.05 0.00 0.00 0.01 0.10
6.4: 0.42 0.06 0.00 0.04 0.00 0.00 0.00 0.19
6.6: 0.46 0.07 0.00 0.06 0.00 0.00 0.01 0.17
6.8: 0.49 0.08 0.00 0.09 0.00 0.00 0.01 0.12
7.0: 0.34 0.05 0.00 0.07 0.00 0.00 0.01 0.07
7.2: 0.23 0.03 0.00 0.05 0.00 0.00 0.01 0.05
7.4: 0.31 0.05 0.00 0.04 0.00 0.00 0.01 0.10
7.6: 0.24 0.04 0.00 0.03 0.00 0.00 0.01 0.09
7.8: 0.32 0.06 0.00 0.02 0.00 0.01 0.02 0.13
8.0: 0.23 0.04 0.00 0.02 0.01 0.01 0.01 0.08
8.2: 0.25 0.04 0.00 0.01 0.02 0.02 0.01 0.06
8.4: 0.35 0.06 0.00 0.01 0.02 0.02 0.01 0.11
8.6: 0.42 0.07 0.00 0.01 0.03 0.03 0.00 0.11
8.8: 0.46 0.08 0.00 0.01 0.05 0.04 0.00 0.12
9.0: 0.48 0.08 0.00 0.01 0.06 0.04 0.01 0.11
9.2: 0.32 0.05 0.00 0.00 0.04 0.03 0.00 0.05
9.4: 0.34 0.05 0.00 0.00 0.06 0.03 0.00 0.05
9.6: 0.50 0.06 0.00 0.00 0.11 0.06 0.01 0.05
9.8: 0.54 0.06 0.00 0.01 0.13 0.07 0.01 0.04
10.0: 0.53 0.05 0.00 0.01 0.15 0.07 0.01 0.03
10.2: 0.59 0.05 0.00 0.01 0.17 0.08 0.01 0.03
10.4: 0.64 0.06 0.00 0.02 0.18 0.10 0.01 0.03
10.6: 0.59 0.05 0.00 0.01 0.18 0.10 0.01 0.03
10.8: 0.77 0.06 0.00 0.01 0.29 0.13 0.00 0.02
11.0: 0.72 0.06 0.00 0.01 0.22 0.17 0.01 0.02
11.2: 0.57 0.06 0.00 0.01 0.12 0.18 0.00 0.02
11.4: 0.51 0.05 0.00 0.00 0.07 0.18 0.00 0.01
11.6: 0.22 0.03 0.00 0.00 0.03 0.07 0.00 0.01
11.8: 0.16 0.02 0.00 0.00 0.02 0.04 0.00 0.00
12.0: 0.10 0.01 0.00 0.00 0.02 0.01 0.00 0.00
12.2: 0.20 0.02 0.00 0.00 0.05 0.02 0.00 0.00
12.4: 0.19 0.02 0.00 0.00 0.03 0.01 0.01 0.00
12.6: 0.26 0.02 0.00 0.00 0.02 0.02 0.01 0.00
12.8: 0.23 0.02 0.00 0.00 0.02 0.02 0.01 0.00
13.0: 0.21 0.02 0.00 0.00 0.01 0.01 0.01 0.00
13.2: 0.27 0.03 0.00 0.01 0.01 0.02 0.02 0.00
13.4: 0.22 0.02 0.00 0.00 0.01 0.02 0.02 0.00
13.6: 0.27 0.03 0.00 0.00 0.01 0.03 0.03 0.00
13.8: 0.35 0.04 0.00 0.01 0.01 0.02 0.05 0.01

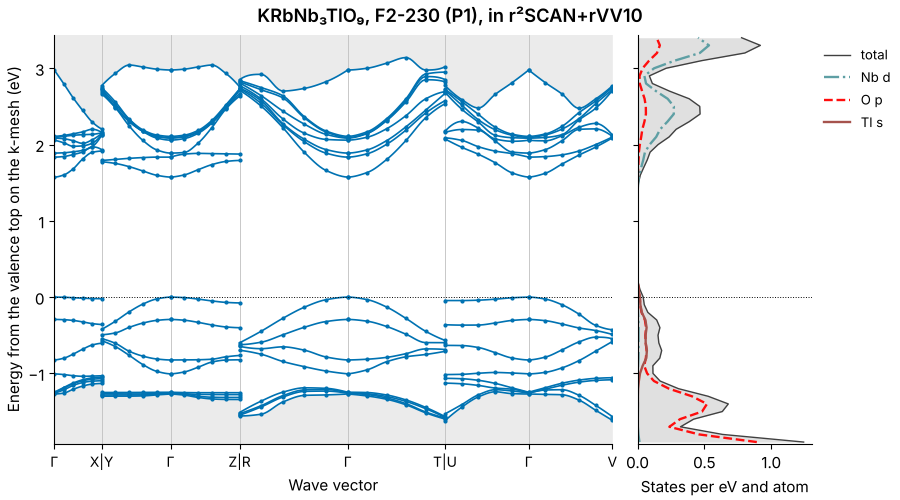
Bands and density of states of F2-230, in its cell of 60 atoms. The gap is 1.57 eV and direct. The valence top lies at Γ with most weight on Tl s, and the conduction bottom at Γ with most on Nb d. Dots are calculated levels and lines join them in order of energy; only 16 bands round the valence top were kept, and any others lie in the grey areas.

F2-36, an ordering of polymorph F2, has 60 atoms in the cell that was calculated.
Its relaxation, from the learned potential's structure, with the volume in Å³/atom, the pressure in GPa, the largest force in eV/Å and the energy in meV/atom above the last step's:
13.290 +1.67 0.465 +5.66
13.370 +0.06 0.268 +1.09
13.370 +0.22 0.215 +0.21
13.386 +0.55 0.251 -0.54
13.432 +0.27 0.145 -0.95
13.454 -0.07 0.094 -1.19
13.443 -0.04 0.045 -1.28
13.428 -0.09 0.041 -1.30
13.426 +0.05 0.023 -1.31
13.426 +0.09 0.206 +0.84
13.370 -0.02 0.062 +0.05
13.353 +0.08 0.027 0.00
Relaxed:
C2; a 11.553, b 11.621, c 11.934, α 90.0, β 90.0, γ 90.0
Rb 4c 0.250 0.057 0.833
K 4c 0.250 0.055 0.166
Rb 2b 0.500 0.306 0.500
K 4c 0.500 0.805 0.834
Rb 2b 0.500 0.806 0.500
Nb 4c 0.501 0.046 0.668
Nb 4c 0.749 0.796 0.332
Nb 2a 0.500 0.045 0.000
Nb 4c 0.749 0.797 0.668
Nb 4c 0.748 0.797 0.000
Nb 4c 0.499 0.548 0.668
Nb 2a 0.500 0.548 0.000
Tl 4c 0.500 0.304 0.835
Tl 4c 0.249 0.053 0.501
O 4c 0.749 0.818 0.500
O 4c 0.622 0.941 0.670
O 4c 0.876 0.943 0.668
O 4c 0.747 0.816 0.166
O 4c 0.371 0.190 0.330
O 4c 0.627 0.692 0.330
O 4c 0.501 0.065 0.834
O 4c 0.621 0.940 0.999
O 4c 0.876 0.945 0.999
O 2b 0.500 0.065 0.500
O 4c 0.372 0.192 0.669
O 4c 0.626 0.694 0.669
O 4c 0.620 0.940 0.331
O 4c 0.879 0.942 0.332
O 4c 0.747 0.818 0.834
O 4c 0.369 0.189 0.001
O 4c 0.626 0.693 0.000
O 4c 0.499 0.571 0.834
O 2b 0.500 0.567 0.500
K has 12 O at 2.72–3.04 Å; Rb has 12 O at 2.79–3.04 Å; Nb has 6 O at 1.86–2.27 Å; Tl has 12 O at 2.74–3.11 Å.
By those neighbours, the K polyhedra share corners and faces with one another and form sheets; the Rb polyhedra share corners with one another and form sheets; the Nb polyhedra share corners with one another and form a three-dimensional network; the Tl polyhedra share corners and faces with one another and form a three-dimensional network. All the bonds between cations and anions together form a three-dimensional network.

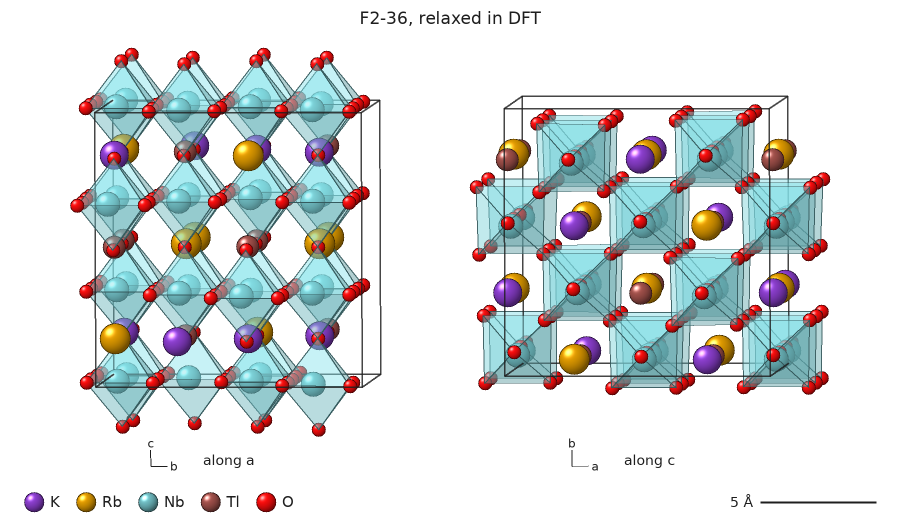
F2-36, relaxed in DFT, seen along a (left) and along c (right), with its conventional cell outlined. Polyhedra are drawn round Nb, and the bonds of K, Rb and Tl are left out.

Volume 13.35 Å³/atom. Energy +0.5 meV/atom above DFT's lowest, where the learned potential had +1.6 above its own lowest of these.
On the final k-mesh, 3×3×2, the largest force is 0.027 eV/Å.
The gap is 1.51 eV, and the smallest direct one 1.52 eV.
The valence top lies at k = (0.000, 0.000, 0.500) in the calculated cell's axes, and is 49% Tl s, 46% O p and 4% Nb d. Its inverse masses along x, y and z are 1.57, 1.51 and 0.13 per electron mass.
The conduction bottom lies at k = (0.000, 0.000, 0.000) in the calculated cell's axes, and is 85% Nb d and 10% O p. Its inverse masses along x, y and z are 1.09, 1.39 and 2.67 per electron mass.
The relaxation and the bands in r²SCAN+rVV10 took 24894 s on 60 CPU cores (Intel(R) Xeon(R) Processor).
In our DFT code, on that code's own k-mesh, r²SCAN without rVV10 gives a gap of 1.52 eV and the hybrid with 18.9% exact exchange 2.63 eV. That share is 1/ε∞, with ε∞ = 5.30 from r²SCAN's linear response for a separately relaxed structure of the compound. Adding the shift gives 2.62 eV.
The density of states per eV and atom, smeared by 0.1 eV, against the energy in eV from the valence top. An orbital's share counts only what lies in the atoms' spheres. Energies with no states are left out. Columns: total, O p, Tl s, Tl p, K d, Nb s, Nb d.
-6.6: 0.02 0.01 0.00 0.00 0.00 0.00 0.00
-6.4: 0.19 0.07 0.02 0.00 0.00 0.00 0.03
-6.2: 0.53 0.24 0.04 0.00 0.00 0.01 0.10
-6.0: 0.51 0.24 0.02 0.00 0.00 0.02 0.10
-5.8: 0.42 0.20 0.02 0.00 0.00 0.02 0.07
-5.6: 0.53 0.28 0.01 0.00 0.00 0.02 0.10
-5.4: 0.70 0.37 0.01 0.00 0.00 0.04 0.12
-5.2: 0.57 0.31 0.00 0.00 0.00 0.05 0.08
-5.0: 0.37 0.19 0.00 0.00 0.00 0.03 0.04
-4.8: 0.50 0.24 0.00 0.00 0.00 0.02 0.06
-4.6: 0.72 0.36 0.00 0.01 0.00 0.02 0.09
-4.4: 0.80 0.41 0.00 0.00 0.00 0.02 0.09
-4.2: 0.70 0.37 0.00 0.00 0.00 0.01 0.08
-4.0: 0.80 0.44 0.00 0.00 0.00 0.01 0.09
-3.8: 1.01 0.56 0.01 0.00 0.00 0.02 0.11
-3.6: 0.78 0.44 0.01 0.00 0.00 0.02 0.08
-3.4: 0.77 0.46 0.01 0.00 0.00 0.02 0.06
-3.2: 0.68 0.41 0.01 0.00 0.00 0.02 0.04
-3.0: 0.76 0.47 0.01 0.00 0.00 0.02 0.04
-2.8: 0.56 0.36 0.00 0.00 0.00 0.01 0.02
-2.6: 0.64 0.42 0.01 0.00 0.00 0.01 0.02
-2.4: 1.11 0.75 0.01 0.00 0.00 0.01 0.04
-2.2: 1.17 0.82 0.01 0.00 0.00 0.01 0.02
-2.0: 1.38 0.99 0.00 0.00 0.00 0.00 0.02
-1.8: 0.39 0.28 0.00 0.00 0.00 0.00 0.00
-1.6: 0.57 0.43 0.00 0.00 0.00 0.00 0.00
-1.4: 0.63 0.48 0.01 0.00 0.00 0.00 0.00
-1.2: 0.26 0.18 0.02 0.00 0.00 0.00 0.00
-1.0: 0.10 0.05 0.02 0.00 0.00 0.00 0.00
-0.8: 0.05 0.02 0.02 0.00 0.00 0.00 0.00
-0.6: 0.18 0.07 0.07 0.00 0.00 0.00 0.01
-0.4: 0.17 0.06 0.07 0.00 0.00 0.00 0.01
-0.2: 0.09 0.03 0.04 0.00 0.00 0.00 0.00
0.0: 0.03 0.01 0.01 0.00 0.00 0.00 0.00
1.6: 0.03 0.00 0.00 0.00 0.00 0.00 0.02
1.8: 0.09 0.01 0.00 0.00 0.00 0.00 0.05
2.0: 0.21 0.02 0.00 0.00 0.00 0.00 0.12
2.2: 0.34 0.04 0.00 0.00 0.00 0.00 0.20
2.4: 0.48 0.06 0.00 0.00 0.00 0.00 0.28
2.6: 0.30 0.04 0.00 0.00 0.00 0.00 0.17
2.8: 0.08 0.01 0.00 0.00 0.00 0.00 0.05
3.0: 0.36 0.07 0.00 0.00 0.00 0.00 0.21
3.2: 0.90 0.16 0.00 0.00 0.00 0.00 0.52
3.4: 0.66 0.12 0.00 0.00 0.00 0.00 0.38
3.6: 0.63 0.13 0.00 0.00 0.00 0.00 0.37
3.8: 0.77 0.15 0.00 0.00 0.00 0.00 0.46
4.0: 0.41 0.08 0.00 0.00 0.00 0.00 0.25
4.2: 0.42 0.08 0.00 0.00 0.00 0.00 0.26
4.4: 0.21 0.04 0.00 0.00 0.00 0.00 0.13
4.6: 0.09 0.02 0.00 0.00 0.00 0.00 0.06
4.8: 0.03 0.00 0.00 0.00 0.00 0.00 0.02
5.0: 0.12 0.01 0.00 0.00 0.00 0.00 0.08
5.2: 0.08 0.00 0.00 0.00 0.00 0.00 0.04
5.4: 0.27 0.02 0.00 0.02 0.00 0.01 0.14
5.6: 0.33 0.03 0.00 0.03 0.00 0.02 0.15
5.8: 0.30 0.03 0.00 0.05 0.00 0.01 0.09
6.0: 0.37 0.05 0.00 0.08 0.00 0.01 0.07
6.2: 0.32 0.04 0.00 0.04 0.00 0.01 0.11
6.4: 0.49 0.08 0.00 0.04 0.00 0.00 0.22
6.6: 0.47 0.07 0.00 0.08 0.00 0.01 0.14
6.8: 0.48 0.08 0.00 0.09 0.00 0.01 0.12
7.0: 0.28 0.05 0.00 0.06 0.00 0.00 0.05
7.2: 0.21 0.04 0.00 0.04 0.00 0.01 0.06
7.4: 0.28 0.05 0.00 0.04 0.00 0.01 0.10
7.6: 0.27 0.05 0.00 0.03 0.00 0.01 0.11
7.8: 0.30 0.06 0.00 0.02 0.00 0.01 0.13
8.0: 0.16 0.03 0.00 0.00 0.01 0.01 0.06
8.2: 0.27 0.04 0.00 0.00 0.02 0.01 0.07
8.4: 0.30 0.06 0.00 0.00 0.02 0.01 0.11
8.6: 0.42 0.07 0.00 0.01 0.05 0.00 0.11
8.8: 0.46 0.07 0.00 0.00 0.06 0.00 0.09

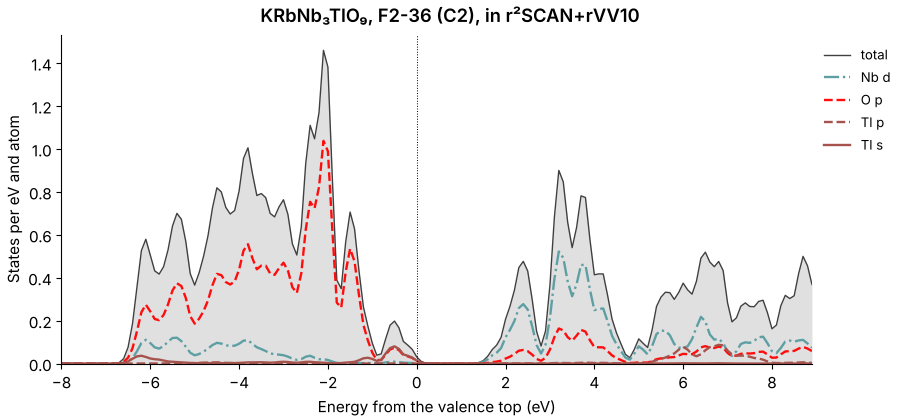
Density of states of F2-36, smeared by 0.1 eV. The gap on the k-mesh is 1.51 eV. The valence top has most weight on Tl s, and the conduction bottom on Nb d. No bands along a path were calculated for this cell of 60 atoms.

S1267, an ordered state of polymorph F1, has 30 atoms in the cell that was calculated.
Relaxed:
Pm; a 4.016, b 3.946, c 27.605, α 90.0, β 90.7, γ 90.0
K 1b 0.489 0.500 0.509
K 1b 0.986 0.500 0.008
Rb 1a 0.417 0.000 0.759
Rb 1a 0.004 0.000 0.260
Nb 1a 0.453 0.000 0.932
Nb 1b 0.884 0.500 0.675
Nb 1a 0.017 0.000 0.581
Nb 1a 0.993 0.000 0.433
Nb 1b 0.523 0.500 0.176
Nb 1a 0.519 0.000 0.080
Tl 1b 0.938 0.500 0.855
Tl 1b 0.495 0.500 0.355
O 1a 0.980 0.000 0.937
O 1b 0.488 0.500 0.939
O 1a 0.473 0.000 0.865
O 1b 0.430 0.500 0.673
O 1b 0.930 0.500 0.741
O 1a 0.941 0.000 0.659
O 1a 0.469 0.000 0.582
O 1b 0.959 0.500 0.593
O 1a 0.968 0.000 0.514
O 1a 0.465 0.000 0.438
O 1b 0.960 0.500 0.440
O 1a 0.960 0.000 0.366
O 1b 0.981 0.500 0.173
O 1b 0.491 0.500 0.241
O 1a 0.481 0.000 0.159
O 1a 0.975 0.000 0.081
O 1b 0.476 0.500 0.093
O 1a 0.475 0.000 0.013
K has 12 O at 2.71–3.17 Å; Rb has 8 O at 2.82–3.39 Å (uncounted ones from 3.46); Nb has 6 O at 1.81–2.29 Å; Tl has 9 O at 2.73–3.19 Å.
By those neighbours, the K polyhedra share corners and faces with one another and form sheets; the Rb polyhedra share corners, edges and faces with one another and form sheets; the Nb polyhedra share corners and edges with one another and form sheets; the Tl polyhedra share corners and faces with one another and form sheets. All the bonds between cations and anions together form a three-dimensional network.
Volume 14.58 Å³/atom. Energy +9.5 meV/atom above DFT's lowest, where the learned potential had +3.6 above its own lowest of these.
On the final k-mesh, 6×6×1, the largest force is 0.018 eV/Å.
The gap is 2.23 eV, and the smallest direct one 3.10 eV.
The valence top lies at Z, and is 67% O p and 28% Tl s. Its inverse masses along x, y and z are 2.08, 1.08 and 0.09 per electron mass.
The conduction bottom lies at Γ, and is 87% Nb d and 9% O p. Its inverse masses along x, y and z are 2.18, 2.44 and 0.00 per electron mass.
The relaxation and the bands in r²SCAN+rVV10 took 57.6 CPU core-hours.
In our DFT code, on that code's own k-mesh, r²SCAN without rVV10 gives a gap of 2.25 eV and the hybrid with 21.8% exact exchange 3.65 eV. That share is 1/ε∞, with ε∞ = 4.58 from r²SCAN's linear response for this state. Adding the shift gives 3.63 eV.

S1326, an ordered state of polymorph F2, has 30 atoms in the cell that was calculated.
Its relaxation, from the learned potential's structure, with the volume in Å³/atom, the pressure in GPa, the largest force in eV/Å and the energy in meV/atom above the last step's:
13.276 +1.56 0.294 +1.02
13.344 +0.12 0.071 +0.11
13.343 -0.10 0.037 0.00
Relaxed:
P1; a 7.023, b 7.028, c 9.139, α 74.3, β 74.3, γ 70.1
K 0.262 0.793 0.439
K 0.432 0.956 0.774
Rb 0.096 0.624 0.107
Rb 0.931 0.456 0.774
Nb 0.738 0.794 0.443
Nb 0.947 0.951 0.758
Nb 0.097 0.104 0.108
Nb 0.254 0.309 0.428
Nb 0.430 0.437 0.773
Nb 0.609 0.620 0.092
Tl 0.761 0.292 0.437
Tl 0.597 0.122 0.105
O 0.679 0.716 0.285
O 0.938 0.962 0.279
O 0.180 0.716 0.778
O 0.102 0.123 0.616
O 0.853 0.878 0.615
O 0.677 0.215 0.780
O 0.022 0.045 0.948
O 0.265 0.299 0.942
O 0.517 0.041 0.451
O 0.427 0.465 0.283
O 0.185 0.211 0.284
O 0.020 0.544 0.447
O 0.349 0.380 0.616
O 0.596 0.635 0.613
O 0.845 0.385 0.111
O 0.759 0.796 0.947
O 0.513 0.554 0.947
O 0.345 0.883 0.114
K has 12 O at 2.77–2.94 Å; Rb has 12 O at 2.81–2.96 Å; Nb has 6 O at 1.86–2.26 Å; Tl has 12 O at 2.79–3.00 Å.
By those neighbours, the K polyhedra share corners and faces with one another and form a three-dimensional network; the Rb polyhedra share corners and faces with one another and form a three-dimensional network; the Nb polyhedra share corners with one another and form a three-dimensional network; the Tl polyhedra share corners and faces with one another and form a three-dimensional network. All the bonds between cations and anions together form a three-dimensional network.

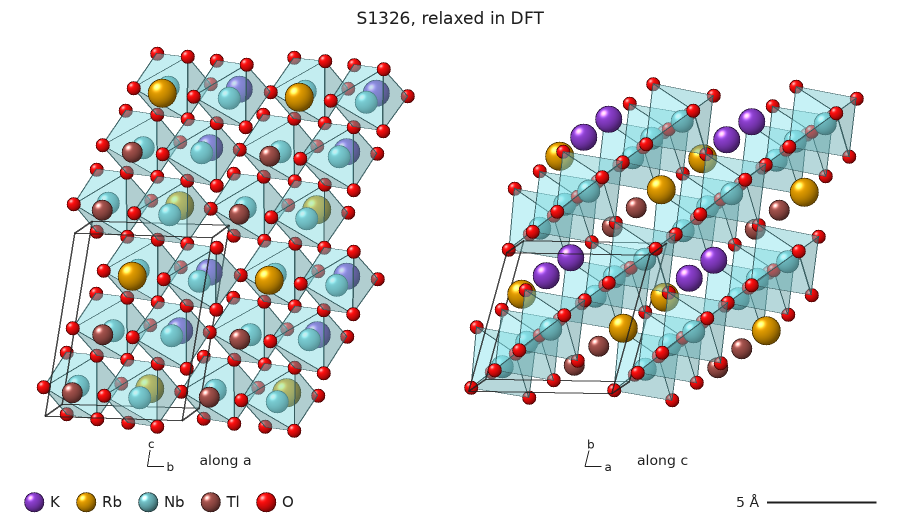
S1326, relaxed in DFT, seen along a (left) and along c (right), with its conventional cell outlined. Polyhedra are drawn round Nb, and the bonds of K, Rb and Tl are left out.

Volume 13.34 Å³/atom. Energy +2.7 meV/atom above DFT's lowest, where the learned potential had +4.0 above its own lowest of these.
On the final k-mesh, 4×4×3, the largest force is 0.046 eV/Å.
The gap is 1.28 eV, and the smallest direct one 1.59 eV.
The valence top lies at R, and is 51% O p and 45% Tl s. Its inverse masses along x, y and z are 1.16, 1.31 and 0.77 per electron mass.
The conduction bottom lies at Γ, and is 89% Nb d and 6% O p. Its inverse masses along x, y and z are 1.78, 2.26 and 1.42 per electron mass.
The relaxation and the bands in r²SCAN+rVV10 took 23.77 CPU core-hours.
In our DFT code, on that code's own k-mesh, r²SCAN without rVV10 gives a gap of 1.44 eV and the hybrid with 18.9% exact exchange 2.56 eV. That share is 1/ε∞, with ε∞ = 5.30 from r²SCAN's linear response for a separately relaxed structure of the compound. Adding the shift gives 2.40 eV.
The r²SCAN and hybrid runs together took 1.43 CPU core-hours.
The bands nearest the valence top, in eV from it:
Γ: -1.39 -1.29 -1.27 -0.48 1.32 1.71 1.75 2.96
X: -1.62 -1.61 -0.73 -0.57 2.12 2.14 2.53 2.59
Y: -1.28 -1.16 -0.95 -0.75 1.90 1.95 2.24 2.25
Z: -1.63 -1.62 -0.71 -0.55 2.13 2.16 2.57 2.59
R: -1.27 -1.16 -0.83 0.04 1.83 1.92 2.00 2.46
T: -1.53 -1.50 -0.87 -0.52 2.47 2.49 2.56 2.58
U: -1.38 -1.36 -0.59 -0.21 1.38 1.80 2.26 2.27
V: -1.53 -1.49 -0.85 -0.52 2.46 2.46 2.57 2.63
0.5 of the way from Γ to X: -1.42 -1.32 -1.08 -0.48 1.74 1.87 1.94 2.65
0.5 of the way from Y to Γ: -1.34 -1.23 -1.15 -0.58 1.49 1.87 1.91 2.47
0.5 of the way from Γ to Z: -1.42 -1.32 -1.06 -0.48 1.76 1.86 1.96 2.65
0.5 of the way from R to Γ: -1.51 -1.21 -1.03 -0.20 1.50 2.20 2.23 2.29
0.5 of the way from Γ to T: -1.46 -1.45 -1.09 -0.48 1.69 2.01 2.17 2.53
0.5 of the way from U to Γ: -1.35 -1.16 -0.92 -0.31 1.84 1.95 2.01 2.13
0.5 of the way from Γ to V: -1.46 -1.44 -1.07 -0.49 1.68 2.02 2.12 2.57
The density of states per eV and atom, smeared by 0.1 eV, against the energy in eV from the valence top. An orbital's share counts only what lies in the atoms' spheres. Energies with no states are left out. Columns: total, O p, Nb d, Tl s, Tl p.
-6.6: 0.05 0.02 0.01 0.01 0.00
-6.4: 0.22 0.09 0.03 0.02 0.00
-6.2: 0.53 0.25 0.10 0.03 0.00
-6.0: 0.59 0.29 0.11 0.03 0.00
-5.8: 0.60 0.30 0.11 0.02 0.00
-5.6: 0.52 0.27 0.08 0.01 0.00
-5.4: 0.32 0.17 0.05 0.01 0.00
-5.2: 0.39 0.20 0.05 0.00 0.00
-5.0: 0.68 0.34 0.09 0.00 0.00
-4.8: 0.73 0.38 0.09 0.00 0.00
-4.6: 0.67 0.35 0.08 0.00 0.00
-4.4: 0.67 0.35 0.07 0.00 0.00
-4.2: 0.72 0.38 0.08 0.00 0.00
-4.0: 0.91 0.49 0.10 0.00 0.00
-3.8: 0.90 0.49 0.09 0.00 0.00
-3.6: 0.84 0.48 0.07 0.00 0.00
-3.4: 0.73 0.43 0.05 0.00 0.00
-3.2: 0.64 0.39 0.04 0.01 0.00
-3.0: 0.71 0.45 0.04 0.01 0.00
-2.8: 0.67 0.43 0.03 0.01 0.00
-2.6: 0.75 0.50 0.03 0.01 0.00
-2.4: 1.08 0.74 0.03 0.01 0.00
-2.2: 1.27 0.90 0.02 0.00 0.00
-2.0: 0.90 0.65 0.01 0.00 0.00
-1.8: 0.69 0.51 0.01 0.00 0.00
-1.6: 0.56 0.42 0.00 0.00 0.00
-1.4: 0.47 0.37 0.00 0.00 0.00
-1.2: 0.21 0.15 0.00 0.01 0.00
-1.0: 0.11 0.05 0.00 0.04 0.00
-0.8: 0.18 0.07 0.01 0.07 0.00
-0.6: 0.16 0.06 0.01 0.07 0.00
-0.4: 0.11 0.04 0.00 0.04 0.00
-0.2: 0.07 0.03 0.00 0.03 0.00
0.0: 0.02 0.01 0.00 0.01 0.00
1.2: 0.01 0.00 0.00 0.00 0.00
1.4: 0.03 0.00 0.02 0.00 0.00
1.6: 0.07 0.01 0.04 0.00 0.00
1.8: 0.20 0.02 0.12 0.00 0.00
2.0: 0.26 0.03 0.15 0.00 0.00
2.2: 0.27 0.04 0.16 0.00 0.00
2.4: 0.25 0.04 0.14 0.00 0.00
2.6: 0.38 0.06 0.22 0.00 0.00
2.8: 0.39 0.06 0.22 0.00 0.00
3.0: 0.35 0.06 0.20 0.00 0.00
3.2: 0.54 0.10 0.31 0.00 0.00
3.4: 0.69 0.14 0.40 0.00 0.00
3.6: 0.87 0.18 0.51 0.00 0.00
3.8: 0.61 0.12 0.36 0.00 0.00
4.0: 0.44 0.08 0.27 0.00 0.00
4.2: 0.35 0.06 0.22 0.00 0.00
4.4: 0.26 0.05 0.16 0.00 0.00
4.6: 0.05 0.01 0.03 0.00 0.00
4.8: 0.05 0.00 0.04 0.00 0.00
5.0: 0.11 0.01 0.07 0.00 0.00
5.2: 0.13 0.01 0.08 0.00 0.00
5.4: 0.25 0.02 0.14 0.00 0.01
5.6: 0.35 0.03 0.16 0.00 0.03
5.8: 0.46 0.05 0.14 0.00 0.07
6.0: 0.41 0.05 0.11 0.00 0.07

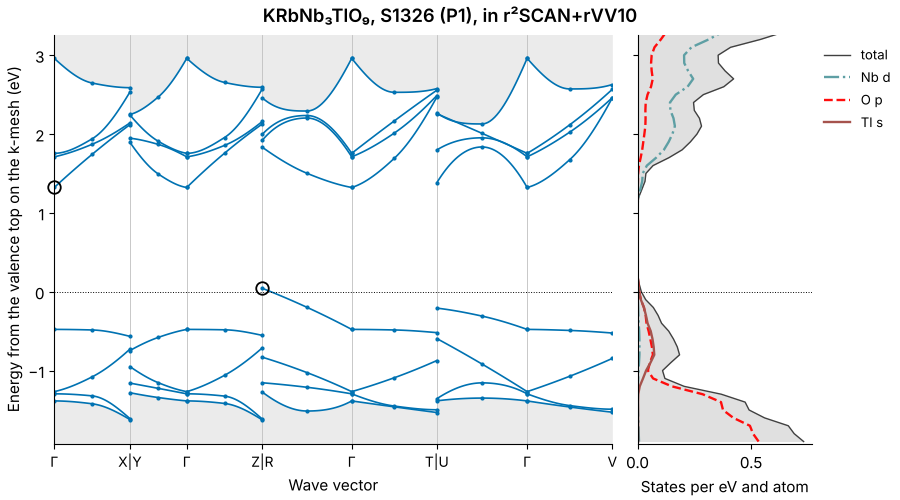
Bands and density of states of S1326, in its cell of 30 atoms. The gap is 1.28 eV and indirect. The valence top lies at R with most weight on O p, and the conduction bottom at Γ with most on Nb d. Dots are calculated levels and lines join them in order of energy; only 8 bands round the valence top were kept, and any others lie in the grey areas. Rings mark the band edges.

S1401, an ordered state, has 60 atoms in the cell that was calculated.
Relaxed:
P1; a 9.961, b 10.057, c 10.352, α 87.9, β 75.5, γ 80.7
K 0.431 0.370 0.981
K 0.666 0.833 0.332
K 0.159 0.327 0.348
K 0.102 0.700 0.303
Rb 0.503 0.003 0.993
Rb 0.581 0.634 0.015
Rb 0.906 0.302 0.693
Rb 0.015 0.496 0.999
Nb 0.542 0.235 0.314
Nb 0.454 0.763 0.685
Nb 0.546 0.436 0.644
Nb 0.449 0.562 0.357
Nb 0.879 0.902 0.981
Nb 0.789 0.430 0.358
Nb 0.883 0.101 0.310
Nb 0.781 0.228 0.029
Nb 0.209 0.571 0.641
Nb 0.122 0.100 0.024
Nb 0.220 0.772 0.972
Nb 0.113 0.897 0.692
Tl 0.355 0.160 0.671
Tl 0.855 0.681 0.628
Tl 0.754 0.034 0.644
Tl 0.244 0.965 0.357
O 0.274 0.177 0.956
O 0.723 0.835 0.059
O 0.596 0.284 0.726
O 0.396 0.714 0.278
O 0.341 0.430 0.699
O 0.654 0.569 0.303
O 0.406 0.822 0.866
O 0.593 0.178 0.132
O 0.792 0.081 0.911
O 0.212 0.919 0.089
O 0.556 0.367 0.454
O 0.438 0.630 0.546
O 0.610 0.830 0.607
O 0.048 0.510 0.713
O 0.939 0.947 0.386
O 0.722 0.377 0.949
O 0.678 0.096 0.368
O 0.984 0.234 0.966
O 0.735 0.484 0.542
O 0.929 0.841 0.798
O 0.127 0.753 0.570
O 0.533 0.582 0.760
O 0.893 0.034 0.122
O 0.775 0.299 0.216
O 0.948 0.498 0.294
O 0.382 0.172 0.389
O 0.275 0.619 0.050
O 0.054 0.047 0.612
O 0.016 0.767 0.038
O 0.318 0.902 0.630
O 0.070 0.155 0.207
O 0.259 0.514 0.458
O 0.461 0.416 0.239
O 0.872 0.247 0.428
O 0.224 0.701 0.785
O 0.109 0.968 0.879
K has 4 to 8 O at 2.62–3.28 Å (uncounted ones from 3.20); Rb has 5 to 8 O at 2.71–3.27 Å; Nb has 5 O at 1.77–2.08 Å, not counting any longer bonds; Tl has 5 or 8 O at 2.67–3.19 Å.
By those neighbours, the K polyhedra share corners and edges with one another and form isolated groups; the Rb polyhedra share corners and edges with one another and form sheets; the Nb polyhedra share corners with one another and form chains; the Tl polyhedra share corners and edges with one another and form chains. All the bonds between cations and anions together form a three-dimensional network.
Volume 16.51 Å³/atom. Energy +17.8 meV/atom above DFT's lowest, where the learned potential had +5.0 above its own lowest of these.
On the final k-mesh, 3×3×3, the largest force is 0.019 eV/Å.
The gap is 3.60 eV, and direct.
The valence top lies at k = (-0.333, 0.333, 0.333) in the calculated cell's axes, and is 66% O p, 27% Tl s and 3% Nb d. Its inverse masses along x, y and z are 0.45, 0.34 and 0.10 per electron mass.
The conduction bottom lies at k = (-0.333, 0.333, 0.333) in the calculated cell's axes, and is 77% Nb d, 13% O p and 5% Tl p. Its inverse masses along x, y and z are 0.12, 0.26 and 0.21 per electron mass.
The relaxation and the bands in r²SCAN+rVV10 took 149.55 CPU core-hours.
In our DFT code, on that code's own k-mesh, r²SCAN without rVV10 gives a gap of 3.56 eV and the hybrid with 18.9% exact exchange 4.92 eV. That share is 1/ε∞, with ε∞ = 5.30 from r²SCAN's linear response for a separately relaxed structure of the compound. Adding the shift gives 4.96 eV.

S1457, an ordered state of polymorph F1, has 15 atoms in the cell that was calculated.
Relaxed:
Pm; a 4.003, b 3.949, c 13.960, α 90.0, β 97.6, γ 90.0
K 1b 0.011 0.500 0.016
Rb 1a 0.251 0.000 0.518
Nb 1a 0.430 0.000 0.863
Nb 1b 0.650 0.500 0.350
Nb 1a 0.556 0.000 0.159
Tl 1b 0.851 0.500 0.708
O 1a 0.962 0.000 0.875
O 1b 0.469 0.500 0.877
O 1a 0.395 0.000 0.730
O 1b 0.187 0.500 0.345
O 1b 0.745 0.500 0.481
O 1a 0.674 0.000 0.317
O 1a 0.100 0.000 0.161
O 1b 0.611 0.500 0.184
O 1a 0.533 0.000 0.025
K has 12 O at 2.72–3.13 Å; Rb has 8 O at 2.83–3.38 Å (uncounted ones from 3.45); Nb has 6 O at 1.81–2.30 Å; Tl has 9 O at 2.73–3.18 Å.
By those neighbours, the K polyhedra share corners and faces with one another and form sheets; the Rb polyhedra share corners, edges and faces with one another and form sheets; the Nb polyhedra share corners and edges with one another and form sheets; the Tl polyhedra share corners and faces with one another and form sheets. All the bonds between cations and anions together form a three-dimensional network.
Volume 14.58 Å³/atom. Energy +11.4 meV/atom above DFT's lowest, where the learned potential had +6.3 above its own lowest of these.
On the final k-mesh, 6×6×2, the largest force is 0.049 eV/Å.
The gap is 2.21 eV, and the smallest direct one 3.16 eV.
The valence top lies at D, and is 67% O p and 27% Tl s. Its inverse masses along x, y and z are 1.08, 2.12 and 0.18 per electron mass.
The conduction bottom lies at Γ, and is 86% Nb d, 9% O p and 3% O d. Its inverse masses along x, y and z are 2.53, 2.36 and 0.03 per electron mass.
The relaxation and the bands in r²SCAN+rVV10 took 5.06 CPU core-hours.
In our DFT code, on that code's own k-mesh, r²SCAN without rVV10 gives a gap of 2.42 eV and the hybrid with 21.6% exact exchange 3.82 eV. That share is 1/ε∞, with ε∞ = 4.63 from r²SCAN's linear response for this state. Adding the shift gives 3.61 eV.

S1464, an ordered state, has 60 atoms in the cell that was calculated.
Relaxed:
P1; a 9.570, b 9.883, c 11.508, α 102.3, β 94.2, γ 113.0
K 0.229 0.490 0.981
K 0.420 0.821 0.330
K 0.075 0.486 0.254
K 0.253 0.184 0.410
Rb 0.590 0.837 0.080
Rb 0.582 0.150 0.646
Rb 0.752 0.519 0.019
Rb 0.411 0.160 0.917
Nb 0.395 0.796 0.795
Nb 0.597 0.196 0.213
Nb 0.191 0.859 0.074
Nb 0.471 0.464 0.259
Nb 0.736 0.467 0.458
Nb 0.933 0.868 0.873
Nb 0.525 0.533 0.733
Nb 0.803 0.131 0.937
Nb 0.065 0.125 0.127
Nb 0.273 0.546 0.533
Nb 0.868 0.206 0.403
Nb 0.140 0.806 0.593
Tl 0.941 0.508 0.746
Tl 0.917 0.844 0.339
Tl 0.091 0.171 0.682
Tl 0.730 0.819 0.589
O 0.459 0.590 0.171
O 0.189 0.710 0.141
O 0.862 0.965 0.020
O 0.805 0.360 0.312
O 0.428 0.626 0.848
O 0.006 0.258 0.042
O 0.234 0.714 0.476
O 0.661 0.075 0.315
O 0.405 0.022 0.154
O 0.378 0.532 0.399
O 0.257 0.292 0.200
O 0.295 0.820 0.931
O 0.783 0.270 0.869
O 0.531 0.387 0.799
O 0.191 0.634 0.676
O 0.139 0.031 0.985
O 0.795 0.324 0.527
O 0.335 0.924 0.708
O 0.549 0.343 0.146
O 0.992 0.743 0.964
O 0.734 0.705 0.815
O 0.695 0.157 0.079
O 0.589 0.956 0.861
O 0.645 0.512 0.594
O 0.137 0.960 0.530
O 0.904 0.087 0.492
O 0.530 0.301 0.359
O 0.475 0.708 0.649
O 0.109 0.969 0.192
O 0.675 0.586 0.358
O 0.886 0.027 0.813
O 0.334 0.413 0.612
O 0.082 0.386 0.460
O 0.027 0.834 0.736
O 0.933 0.640 0.512
O 0.961 0.150 0.262
K has 4 to 8 O at 2.60–3.09 Å (uncounted ones from 3.16); Rb has 4 to 8 O at 2.64–3.20 Å (uncounted ones from 3.29); Nb has 5 or 6 O at 1.78–2.28 Å (uncounted ones from 2.30); Tl has 3 to 5 O at 2.47–3.15 Å (uncounted ones from 2.98).
By those neighbours, the K polyhedra share edges and faces with one another and form isolated groups; the Rb polyhedra share edges and faces with one another and form isolated groups; the Nb polyhedra share corners and edges with one another and form sheets; the Tl polyhedra share corners and edges with one another and form isolated groups. All the bonds between cations and anions together form a three-dimensional network.
Volume 16.07 Å³/atom. Energy +14.2 meV/atom above DFT's lowest, where the learned potential had +6.8 above its own lowest of these.
On the final k-mesh, 3×3×2, the largest force is 0.037 eV/Å.
The gap is 3.15 eV, and the smallest direct one 3.17 eV.
The valence top lies at k = (-0.333, 0.333, 0.500) in the calculated cell's axes, and is 70% O p and 23% Tl s. Its inverse masses along x, y and z are 0.27, 0.13 and 0.12 per electron mass.
The conduction bottom lies at k = (0.000, 0.333, 0.000) in the calculated cell's axes, and is 83% Nb d and 12% O p. Its inverse masses along x, y and z are 0.65, 0.07 and 0.07 per electron mass.
The relaxation and the bands in r²SCAN+rVV10 took 247.03 CPU core-hours.
In our DFT code, on that code's own k-mesh, r²SCAN without rVV10 gives a gap of 3.15 eV and the hybrid with 18.9% exact exchange 4.49 eV. That share is 1/ε∞, with ε∞ = 5.30 from r²SCAN's linear response for a separately relaxed structure of the compound. Adding the shift gives 4.50 eV.

S1473, an ordered state, has 30 atoms in the cell that was calculated.
Relaxed:
P1; a 5.458, b 8.799, c 10.318, α 82.3, β 74.7, γ 90.0
K 0.322 0.806 0.354
K 0.475 0.677 0.056
Rb 0.651 0.145 0.693
Rb 0.807 0.017 0.388
Nb 0.458 0.140 0.087
Nb 0.669 0.677 0.660
Nb 0.797 0.492 0.407
Nb 0.004 0.993 0.003
Nb 0.125 0.819 0.745
Nb 0.331 0.340 0.329
Tl 0.139 0.366 0.713
Tl 0.992 0.456 0.023
O 0.696 0.690 0.451
O 0.140 0.546 0.305
O 0.987 0.827 0.591
O 0.663 0.938 0.108
O 0.154 0.979 0.152
O 0.413 0.134 0.294
O 0.031 0.015 0.795
O 0.468 0.876 0.642
O 0.311 0.151 0.939
O 0.990 0.290 0.431
O 0.476 0.341 0.479
O 0.773 0.478 0.615
O 0.365 0.347 0.123
O 0.800 0.195 0.988
O 0.655 0.491 0.255
O 0.324 0.616 0.757
O 0.802 0.671 0.814
O 0.106 0.797 0.953
K has 6 O at 2.64–2.92 Å; Rb has 6 O at 2.72–2.97 Å; Nb has 6 O at 1.90–2.12 Å; Tl has 3 or 6 O at 2.56–3.07 Å (uncounted ones from 3.10).
By those neighbours, the K polyhedra share edges with one another and form isolated groups; the Rb polyhedra share edges with one another and form isolated groups; the Nb polyhedra share edges with one another and form sheets; the Tl polyhedra share corners with one another and form isolated groups. All the bonds between cations and anions together form a three-dimensional network.
Volume 15.78 Å³/atom. Energy +13.7 meV/atom above DFT's lowest, where the learned potential had +8.1 above its own lowest of these.
On the final k-mesh, 5×3×3, the largest force is 0.007 eV/Å.
The gap is 3.57 eV, and the smallest direct one 3.64 eV.
The valence top lies at Γ, and is 61% O p, 31% Tl s and 4% Nb d. Its inverse masses along x, y and z are 0.40, 0.40 and 0.57 per electron mass.
The conduction bottom lies at k = (-0.400, 0.333, 0.000) in the calculated cell's axes, and is 90% Nb d and 7% O p. Its inverse masses along x, y and z are 0.17, 0.21 and 0.20 per electron mass.
The relaxation and the bands in r²SCAN+rVV10 took 32.48 CPU core-hours.
In our DFT code, on that code's own k-mesh, r²SCAN without rVV10 gives a gap of 3.59 eV and the hybrid with 18.9% exact exchange 4.92 eV. That share is 1/ε∞, with ε∞ = 5.30 from r²SCAN's linear response for a separately relaxed structure of the compound. Adding the shift gives 4.90 eV.
The r²SCAN and hybrid runs together took 1.54 CPU core-hours.

S1475, an ordered state, has 30 atoms in the cell that was calculated.
Relaxed:
P1; a 5.457, b 6.881, c 12.878, α 88.5, β 77.8, γ 89.8
K 0.809 0.749 0.163
K 0.235 0.768 0.309
Rb 0.139 0.406 0.492
Rb 0.562 0.429 0.648
Nb 0.401 0.566 0.969
Nb 0.303 0.291 0.176
Nb 0.742 0.225 0.298
Nb 0.633 0.945 0.503
Nb 0.072 0.886 0.630
Nb 0.968 0.623 0.842
Tl 0.900 0.120 0.978
Tl 0.471 0.063 0.829
O 0.107 0.719 0.972
O 0.597 0.132 0.171
O 0.300 0.285 0.028
O 0.066 0.084 0.222
O 0.728 0.230 0.447
O 0.982 0.432 0.256
O 0.455 0.389 0.299
O 0.929 0.793 0.500
O 0.636 0.940 0.354
O 0.392 0.743 0.547
O 0.073 0.901 0.779
O 0.313 0.087 0.586
O 0.777 0.038 0.634
O 0.257 0.469 0.842
O 0.976 0.607 0.692
O 0.725 0.422 0.890
O 0.406 0.576 0.117
O 0.642 0.768 0.919
K has 6 O at 2.65–2.91 Å; Rb has 6 O at 2.71–2.93 Å; Nb has 6 O at 1.90–2.12 Å; Tl has 6 O at 2.57–3.04 Å.
By those neighbours, the K polyhedra share edges with one another and form chains; the Rb polyhedra share edges with one another and form chains; the Nb polyhedra share edges with one another and form sheets; the Tl polyhedra share edges with one another and form chains. All the bonds between cations and anions together form a three-dimensional network.
Volume 15.75 Å³/atom. Energy +13.8 meV/atom above DFT's lowest, where the learned potential had +8.5 above its own lowest of these.
On the final k-mesh, 5×4×2, the largest force is 0.015 eV/Å.
The gap is 3.52 eV, and the smallest direct one 3.61 eV.
The valence top lies at X, and is 48% O p, 45% Tl s and 4% Nb d. Its inverse masses along x, y and z are -0.06, -0.08 and 0.20 per electron mass.
The conduction bottom lies at k = (-0.400, 0.250, 0.500) in the calculated cell's axes, and is 89% Nb d and 7% O p. Its inverse masses along x, y and z are 0.13, 0.11 and 0.35 per electron mass.
The relaxation and the bands in r²SCAN+rVV10 took 32.88 CPU core-hours.
In our DFT code, on that code's own k-mesh, r²SCAN without rVV10 gives a gap of 3.53 eV and the hybrid with 18.9% exact exchange 4.78 eV. That share is 1/ε∞, with ε∞ = 5.30 from r²SCAN's linear response for a separately relaxed structure of the compound. Adding the shift gives 4.77 eV.

S1479, an ordered state, has 60 atoms in the cell that was calculated.
Relaxed:
P1; a 9.453, b 9.454, c 12.626, α 97.3, β 97.1, γ 120.0
K 0.686 0.181 0.045
K 0.849 0.016 0.543
K 0.515 0.344 0.544
K 0.152 0.990 0.456
Rb 0.487 0.651 0.457
Rb 0.319 0.819 0.958
Rb 0.008 0.849 0.042
Rb 0.179 0.684 0.542
Nb 0.921 0.423 0.764
Nb 0.747 0.912 0.239
Nb 0.242 0.409 0.728
Nb 0.421 0.921 0.270
Nb 0.589 0.756 0.764
Nb 0.412 0.244 0.240
Nb 0.909 0.744 0.729
Nb 0.090 0.254 0.270
Nb 0.253 0.086 0.759
Nb 0.078 0.578 0.235
Nb 0.579 0.079 0.732
Nb 0.758 0.592 0.271
Tl 0.991 0.163 0.945
Tl 0.814 0.312 0.448
Tl 0.639 0.474 0.946
Tl 0.356 0.514 0.055
O 0.197 0.747 0.157
O 0.471 0.586 0.841
O 0.363 0.580 0.653
O 0.231 0.258 0.839
O 0.301 0.754 0.347
O 0.641 0.993 0.350
O 0.440 0.077 0.161
O 0.524 0.834 0.160
O 0.021 0.332 0.651
O 0.141 0.495 0.840
O 0.265 0.238 0.648
O 0.402 0.094 0.351
O 0.864 0.080 0.160
O 0.134 0.920 0.838
O 0.028 0.909 0.647
O 0.897 0.594 0.842
O 0.970 0.089 0.350
O 0.306 0.323 0.352
O 0.107 0.409 0.159
O 0.194 0.172 0.160
O 0.687 0.665 0.652
O 0.812 0.836 0.840
O 0.932 0.571 0.653
O 0.066 0.427 0.347
O 0.529 0.416 0.162
O 0.802 0.255 0.844
O 0.697 0.248 0.655
O 0.568 0.928 0.843
O 0.637 0.426 0.352
O 0.980 0.669 0.347
O 0.764 0.738 0.159
O 0.855 0.497 0.159
O 0.361 0.009 0.650
O 0.472 0.160 0.843
O 0.602 0.908 0.653
O 0.743 0.767 0.352
K has 6 O at 2.64–2.97 Å; Rb has 6 O at 2.70–2.98 Å; Nb has 6 O at 1.90–2.13 Å; Tl has 5 or 6 O at 2.58–3.09 Å (uncounted ones from 3.11).
By those neighbours, the K polyhedra share edges with one another and form isolated groups; the Rb polyhedra share edges with one another and form isolated groups; the Nb polyhedra share edges with one another and form sheets; the Tl polyhedra share edges with one another and form isolated groups. All the bonds between cations and anions together form a three-dimensional network.
Volume 15.77 Å³/atom. Energy +14.2 meV/atom above DFT's lowest, where the learned potential had +8.8 above its own lowest of these.
On the final k-mesh, 3×3×2, the largest force is 0.014 eV/Å.
The gap is 3.53 eV, and direct to within 0.005 eV.
The valence top lies at k = (0.000, 0.000, 0.000) in the calculated cell's axes, and is 65% O p, 26% Tl s and 5% Nb d. Its inverse masses along x, y and z are 0.26, 0.44 and 0.25 per electron mass.
The conduction bottom lies at k = (0.000, 0.000, 0.500) in the calculated cell's axes, and is 91% Nb d and 6% O p. Its inverse masses along x, y and z are 0.26, 0.32 and 0.01 per electron mass.
The relaxation and the bands in r²SCAN+rVV10 took 206.95 CPU core-hours.
In our DFT code, on that code's own k-mesh, r²SCAN without rVV10 gives a gap of 3.53 eV and the hybrid with 18.9% exact exchange 4.88 eV. That share is 1/ε∞, with ε∞ = 5.30 from r²SCAN's linear response for a separately relaxed structure of the compound. Adding the shift gives 4.87 eV.

S1481, an ordered state of polymorph S1479, has 30 atoms in the cell that was calculated.
Relaxed:
P1; a 6.857, b 8.786, c 9.459, α 111.1, β 103.1, γ 106.8
K 0.126 0.195 0.668
K 0.455 0.523 0.331
Rb 0.577 0.471 0.667
Rb 0.906 0.802 0.334
Nb 0.208 0.653 0.000
Nb 0.828 0.345 0.000
Nb 0.536 0.990 0.665
Nb 0.161 0.676 0.666
Nb 0.872 0.324 0.335
Nb 0.496 0.012 0.334
Tl 0.253 0.128 0.999
Tl 0.792 0.876 0.001
O 0.248 0.916 0.139
O 0.244 0.922 0.711
O 0.676 0.353 0.148
O 0.785 0.081 0.860
O 0.782 0.076 0.283
O 0.365 0.655 0.856
O 0.572 0.249 0.810
O 0.580 0.255 0.375
O 0.015 0.683 0.815
O 0.121 0.414 0.529
O 0.114 0.405 0.945
O 0.696 0.991 0.524
O 0.905 0.581 0.476
O 0.919 0.589 0.046
O 0.345 0.025 0.483
O 0.452 0.745 0.198
O 0.445 0.742 0.612
O 0.026 0.323 0.190
K has 6 O at 2.65–2.89 Å; Rb has 6 O at 2.73–2.95 Å; Nb has 6 O at 1.90–2.11 Å; Tl has 6 O at 2.59–3.03 Å.
By those neighbours, no two K share an anion; no two Rb share an anion; the Nb polyhedra share edges with one another and form sheets; the Tl polyhedra share edges with one another and form isolated groups. All the bonds between cations and anions together form a three-dimensional network.
Volume 15.75 Å³/atom. Energy +14.5 meV/atom above DFT's lowest, where the learned potential had +9.4 above its own lowest of these.
On the final k-mesh, 4×3×3, the largest force is 0.028 eV/Å.
The gap is 3.54 eV, and the smallest direct one 3.58 eV.
The valence top lies at k = (0.250, 0.333, 0.000) in the calculated cell's axes, and is 59% O p, 34% Tl s and 4% Nb d. Its inverse masses along x, y and z are 0.93, 0.20 and 0.22 per electron mass.
The conduction bottom lies at X, and is 91% Nb d and 6% O p. Its inverse masses along x, y and z are 0.09, 0.21 and 0.36 per electron mass.
The relaxation and the bands in r²SCAN+rVV10 took 36.4 CPU core-hours.
In our DFT code, on that code's own k-mesh, r²SCAN without rVV10 gives a gap of 3.55 eV and the hybrid with 18.9% exact exchange 4.89 eV. That share is 1/ε∞, with ε∞ = 5.30 from r²SCAN's linear response for a separately relaxed structure of the compound. Adding the shift gives 4.89 eV.

S1487, an ordered state, has 60 atoms in the cell that was calculated.
Relaxed:
P1; a 9.456, b 9.458, c 12.583, α 82.8, β 75.3, γ 60.0
K 0.120 0.786 0.795
K 0.924 0.445 0.388
K 0.956 0.111 0.301
K 0.090 0.113 0.886
Rb 0.419 0.450 0.885
Rb 0.453 0.110 0.798
Rb 0.788 0.447 0.798
Rb 0.589 0.116 0.385
Nb 0.516 0.780 0.610
Nb 0.684 0.445 0.109
Nb 0.193 0.115 0.579
Nb 0.359 0.783 0.074
Nb 0.851 0.114 0.607
Nb 0.017 0.783 0.106
Nb 0.530 0.446 0.576
Nb 0.695 0.114 0.074
Nb 0.183 0.447 0.611
Nb 0.347 0.116 0.111
Nb 0.860 0.780 0.577
Nb 0.027 0.446 0.077
Tl 0.620 0.776 0.294
Tl 0.258 0.778 0.395
Tl 0.761 0.780 0.894
Tl 0.280 0.458 0.294
O 0.013 0.071 0.690
O 0.375 0.919 0.187
O 0.442 0.634 0.688
O 0.801 0.496 0.189
O 0.605 0.592 0.498
O 0.909 0.397 0.998
O 0.028 0.161 0.497
O 0.331 0.980 0.998
O 0.581 0.639 0.997
O 0.705 0.256 0.494
O 0.126 0.260 0.191
O 0.675 0.305 0.688
O 0.351 0.401 0.687
O 0.713 0.249 0.186
O 0.780 0.966 0.686
O 0.134 0.832 0.186
O 0.936 0.926 0.495
O 0.239 0.739 0.994
O 0.361 0.496 0.497
O 0.673 0.309 0.996
O 0.915 0.969 0.993
O 0.029 0.584 0.500
O 0.461 0.589 0.185
O 0.012 0.642 0.689
O 0.680 0.738 0.690
O 0.037 0.589 0.187
O 0.115 0.298 0.693
O 0.467 0.169 0.186
O 0.265 0.261 0.500
O 0.574 0.064 0.997
O 0.693 0.828 0.498
O 0.011 0.638 0.995
O 0.246 0.300 0.999
O 0.366 0.921 0.499
O 0.794 0.926 0.184
O 0.338 0.970 0.692
K has 6 O at 2.66–2.93 Å; Rb has 6 O at 2.71–2.93 Å; Nb has 6 O at 1.90–2.13 Å; Tl has 6 O at 2.62–3.03 Å.
By those neighbours, the K polyhedra share edges with one another and form isolated groups; the Rb polyhedra share edges with one another and form isolated groups; the Nb polyhedra share edges with one another and form sheets; the Tl polyhedra share edges with one another and form isolated groups. All the bonds between cations and anions together form a three-dimensional network.
Volume 15.72 Å³/atom. Energy +14.9 meV/atom above DFT's lowest, where the learned potential had +9.8 above its own lowest of these.
On the final k-mesh, 3×3×2, the largest force is 0.016 eV/Å.
The gap is 3.39 eV, and direct to within 0.005 eV.
The valence top lies at k = (0.000, 0.000, 0.000) in the calculated cell's axes, and is 61% O p, 31% Tl s and 4% Nb d. Its inverse masses along x, y and z are 0.43, 0.43 and 0.59 per electron mass.
The conduction bottom lies at k = (0.000, 0.000, 0.500) in the calculated cell's axes, and is 91% Nb d and 6% O p. Its inverse masses along x, y and z are 0.37, 0.34 and 0.00 per electron mass.
The relaxation and the bands in r²SCAN+rVV10 took 166.75 CPU core-hours.
In our DFT code, on that code's own k-mesh, r²SCAN without rVV10 gives a gap of 3.39 eV and the hybrid with 18.9% exact exchange 4.72 eV. That share is 1/ε∞, with ε∞ = 5.30 from r²SCAN's linear response for a separately relaxed structure of the compound. Adding the shift gives 4.71 eV.

S1518, an ordered state, has 30 atoms in the cell that was calculated.
Its relaxation, from the learned potential's structure, with the volume in Å³/atom, the pressure in GPa, the largest force in eV/Å and the energy in meV/atom above the last step's:
14.266 +0.97 0.266 +12.33
14.081 +1.33 0.346 +10.93
13.909 +1.59 0.461 +9.32
13.735 +1.97 0.618 +7.87
13.570 +2.30 0.790 +6.76
13.475 +2.11 0.881 +6.10
13.520 +1.26 0.834 +5.63
13.616 -0.34 0.571 +4.59
13.518 -0.07 0.597 +4.23
13.394 +0.46 0.324 +2.83
13.398 +0.20 0.132 +2.22
13.405 -0.17 0.123 +1.73
13.291 +0.46 0.122 +1.24
13.283 +0.61 0.180 +0.85
13.319 +0.12 0.315 +0.84
13.331 +0.32 0.149 +0.23
13.373 -0.25 0.150 +0.16
13.349 +0.11 0.079 +0.04
13.352 +0.11 0.096 +0.03
13.363 -0.02 0.025 0.00
Relaxed:
Cm; a 11.628, b 7.952, c 9.136, α 90.0, β 108.4, γ 90.0
K 2a 0.334 0.000 0.827
K 2a 0.167 0.000 0.161
Rb 2a 0.830 0.000 0.827
Rb 2a 0.996 0.000 0.494
Nb 4b 0.425 0.249 0.160
Nb 4b 0.591 0.749 0.829
Nb 4b 0.258 0.752 0.495
Tl 2a 0.669 0.000 0.162
Tl 2a 0.503 0.000 0.495
O 4b 0.570 0.254 0.321
O 4b 0.321 0.752 0.330
O 2a 0.904 0.000 0.159
O 2a 0.738 0.000 0.495
O 4b 0.737 0.745 0.990
O 4b 0.488 0.251 0.996
O 2a 0.571 0.000 0.829
O 2a 0.401 0.000 0.157
O 4b 0.403 0.752 0.658
O 4b 0.657 0.747 0.667
O 2a 0.236 0.000 0.494
O 2a 0.070 0.000 0.829
K has 12 O at 2.74–3.07 Å; Rb has 12 O at 2.78–3.01 Å; Nb has 6 O at 1.86–2.26 Å; Tl has 12 O at 2.74–3.11 Å.
By those neighbours, the K polyhedra share corners and faces with one another and form a three-dimensional network; the Rb polyhedra share corners and faces with one another and form a three-dimensional network; the Nb polyhedra share corners with one another and form a three-dimensional network; the Tl polyhedra share corners and faces with one another and form a three-dimensional network. All the bonds between cations and anions together form a three-dimensional network.

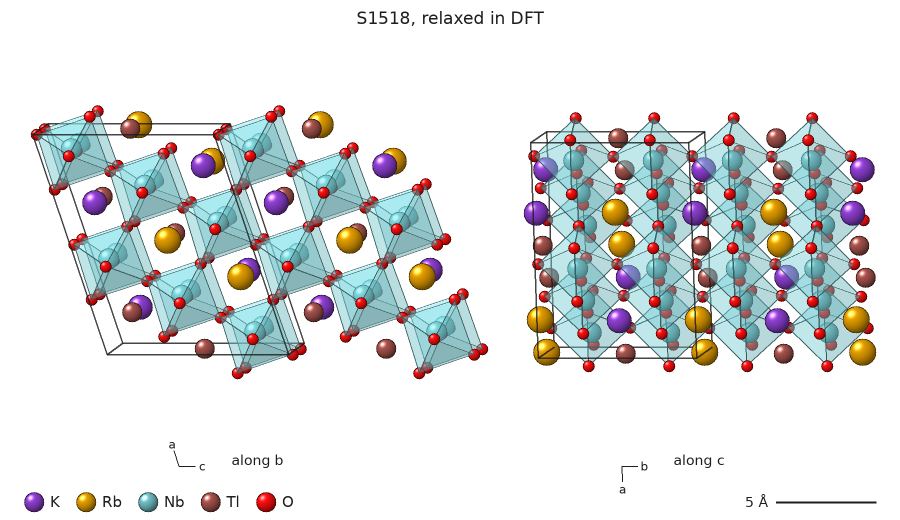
S1518, relaxed in DFT, seen along b (left) and along c (right), with its conventional cell outlined. Polyhedra are drawn round Nb, and the bonds of K, Rb and Tl are left out.

Volume 13.36 Å³/atom. Energy +1.5 meV/atom above DFT's lowest, where the learned potential had +16.5 above its own lowest of these.
On the final k-mesh, 4×4×3, the largest force is 0.020 eV/Å.
The gap is 1.44 eV, and the smallest direct one 1.72 eV.
The valence top lies at M_2, and is 51% O p and 45% Tl s. Its inverse masses along x, y and z are 1.00, 1.29 and 0.79 per electron mass.
The conduction bottom lies at Γ, and is 85% Nb d and 10% O p. Its inverse masses along x, y and z are 1.35, 2.69 and 1.12 per electron mass.
The relaxation and the bands in r²SCAN+rVV10 took 85.78 CPU core-hours.
In our DFT code, on that code's own k-mesh, r²SCAN without rVV10 gives a gap of 1.59 eV and the hybrid with 18.9% exact exchange 2.71 eV. That share is 1/ε∞, with ε∞ = 5.30 from r²SCAN's linear response for a separately relaxed structure of the compound. Adding the shift gives 2.56 eV.
The r²SCAN and hybrid runs together took 0.85 CPU core-hours.
The bands nearest the valence top, in eV from it:
Γ: -1.43 -1.24 -1.17 -0.41 1.48 1.98 1.99 2.97
C: -1.47 -1.44 -0.56 -0.35 1.92 2.02 2.30 2.32
C_2: -1.47 -1.44 -0.56 -0.35 1.92 2.02 2.30 2.32
Y_2: -1.39 -1.36 -0.55 -0.23 1.81 2.04 2.20 2.23
M_2: -1.20 -1.15 -0.80 0.04 1.76 2.23 2.27 2.42
D: -1.39 -1.35 -0.82 -0.28 2.08 2.37 2.41 2.45
D_2: -1.39 -1.35 -0.82 -0.28 2.08 2.37 2.41 2.45
A: -1.36 -1.19 -0.88 -0.70 1.96 1.99 2.43 2.43
L_2: -1.56 -1.53 -0.83 -0.50 2.39 2.40 2.52 2.55
V_2: -1.62 -1.62 -0.70 -0.51 2.26 2.31 2.62 2.65
0.5 of the way from Γ to C: -1.57 -1.45 -0.93 -0.52 1.86 2.21 2.25 2.88
0.5 of the way from C_2 to Y_2: -1.41 -1.38 -0.55 -0.26 1.83 2.03 2.22 2.25
0.5 of the way from Y_2 to Γ: -1.23 -1.19 -0.90 -0.28 1.77 2.24 2.31 2.41
0.5 of the way from Γ to M_2: -1.40 -1.24 -1.00 -0.17 1.81 2.21 2.29 2.40
0.5 of the way from M_2 to D: -1.25 -1.21 -0.80 -0.04 1.82 2.27 2.30 2.41
0.5 of the way from D_2 to A: -1.39 -1.36 -0.85 -0.78 2.19 2.25 2.52 2.54
0.5 of the way from A to Γ: -1.25 -1.23 -1.11 -0.51 1.61 2.07 2.11 2.47
0.5 of the way from L_2 to Γ: -1.47 -1.39 -1.05 -0.44 1.86 2.06 2.25 2.50
0.5 of the way from Γ to V_2: -1.34 -1.29 -1.03 -0.43 1.86 1.96 2.20 2.74
The density of states per eV and atom, smeared by 0.1 eV, against the energy in eV from the valence top. An orbital's share counts only what lies in the atoms' spheres. Energies with no states are left out. Columns: total, O p, Nb d, Tl s, Tl p.
-6.6: 0.03 0.01 0.00 0.01 0.00
-6.4: 0.18 0.07 0.02 0.02 0.00
-6.2: 0.51 0.24 0.10 0.03 0.00
-6.0: 0.57 0.28 0.11 0.02 0.00
-5.8: 0.62 0.32 0.11 0.02 0.00
-5.6: 0.54 0.27 0.09 0.02 0.00
-5.4: 0.32 0.17 0.05 0.01 0.00
-5.2: 0.42 0.22 0.06 0.00 0.00
-5.0: 0.68 0.35 0.09 0.00 0.00
-4.8: 0.69 0.35 0.09 0.00 0.00
-4.6: 0.62 0.32 0.07 0.00 0.00
-4.4: 0.74 0.39 0.09 0.00 0.00
-4.2: 0.79 0.42 0.09 0.00 0.00
-4.0: 0.87 0.47 0.10 0.00 0.00
-3.8: 0.92 0.50 0.10 0.00 0.00
-3.6: 0.78 0.44 0.07 0.00 0.00
-3.4: 0.72 0.43 0.06 0.00 0.00
-3.2: 0.57 0.35 0.04 0.01 0.00
-3.0: 0.70 0.44 0.03 0.01 0.00
-2.8: 0.75 0.49 0.03 0.01 0.00
-2.6: 0.70 0.47 0.02 0.01 0.00
-2.4: 1.13 0.77 0.03 0.01 0.00
-2.2: 1.27 0.90 0.02 0.00 0.00
-2.0: 0.92 0.66 0.01 0.00 0.00
-1.8: 0.70 0.51 0.01 0.00 0.00
-1.6: 0.57 0.43 0.00 0.00 0.00
-1.4: 0.45 0.35 0.00 0.00 0.00
-1.2: 0.23 0.17 0.00 0.01 0.00
-1.0: 0.10 0.04 0.00 0.03 0.00
-0.8: 0.18 0.06 0.01 0.07 0.00
-0.6: 0.16 0.06 0.01 0.07 0.00
-0.4: 0.13 0.05 0.01 0.05 0.00
-0.2: 0.08 0.03 0.00 0.03 0.00
0.0: 0.02 0.01 0.00 0.01 0.00
1.6: 0.02 0.00 0.01 0.00 0.00
1.8: 0.15 0.02 0.09 0.00 0.00
2.0: 0.25 0.03 0.14 0.00 0.00
2.2: 0.30 0.04 0.18 0.00 0.00
2.4: 0.31 0.04 0.18 0.00 0.00
2.6: 0.33 0.05 0.19 0.00 0.00
2.8: 0.44 0.07 0.26 0.00 0.00
3.0: 0.39 0.07 0.23 0.00 0.00
3.2: 0.52 0.09 0.30 0.00 0.00
3.4: 0.73 0.14 0.42 0.00 0.00
3.6: 0.85 0.17 0.50 0.00 0.00
3.8: 0.63 0.12 0.38 0.00 0.00
4.0: 0.42 0.08 0.25 0.00 0.00
4.2: 0.35 0.06 0.22 0.00 0.00
4.4: 0.24 0.04 0.15 0.00 0.00
4.6: 0.06 0.01 0.04 0.00 0.00
4.8: 0.01 0.00 0.01 0.00 0.00
5.0: 0.07 0.00 0.05 0.00 0.00
5.2: 0.13 0.01 0.09 0.00 0.00
5.4: 0.19 0.02 0.11 0.00 0.01
5.6: 0.41 0.04 0.19 0.00 0.03
5.8: 0.42 0.05 0.13 0.00 0.06
6.0: 0.47 0.06 0.14 0.00 0.07

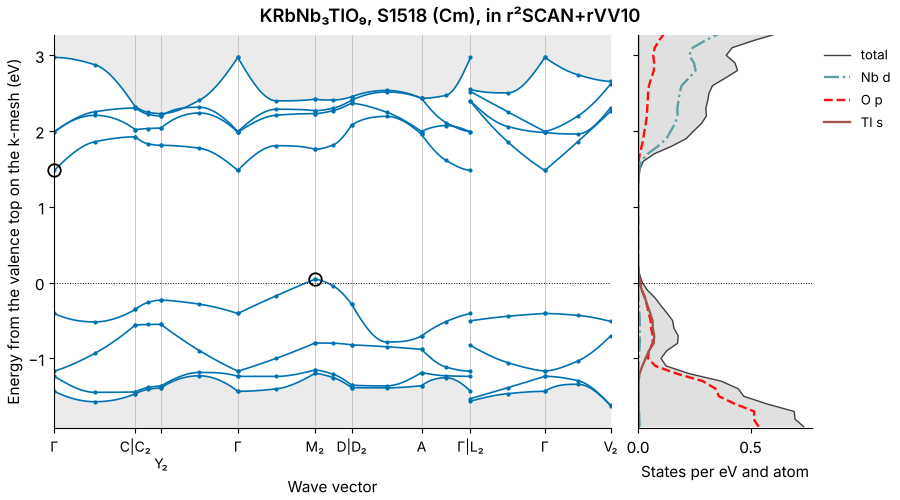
Bands and density of states of S1518, in its cell of 30 atoms. The gap is 1.44 eV and indirect. The valence top lies at M₂ with most weight on O p, and the conduction bottom at Γ with most on Nb d. Dots are calculated levels and lines join them in order of energy; only 8 bands round the valence top were kept, and any others lie in the grey areas. Rings mark the band edges.

S18, one ordering of polymorph F2, has 30 atoms in the cell that was calculated.
Its relaxation, from the learned potential's structure, with the volume in Å³/atom, the pressure in GPa, the largest force in eV/Å and the energy in meV/atom above the last step's:
13.290 +1.48 0.324 +0.78
13.350 +0.09 0.058 +0.04
13.346 -0.01 0.017 0.00
Relaxed:
Cm; a 24.952, b 5.730, c 5.749, α 90.0, β 103.1, γ 90.0
K 2a 0.920 0.500 0.905
K 2a 0.919 0.000 0.403
Rb 2a 0.586 0.000 0.072
Rb 2a 0.754 0.500 0.740
Nb 2a 0.999 0.000 0.970
Nb 2a 0.667 0.500 0.137
Nb 2a 0.667 0.000 0.637
Nb 2a 0.835 0.000 0.803
Nb 2a 0.835 0.500 0.304
Nb 2a 0.999 0.500 0.471
Tl 2a 0.585 0.500 0.567
Tl 2a 0.754 0.000 0.235
O 4b 0.672 0.748 0.927
O 4b 0.503 0.748 0.758
O 2a 0.590 0.500 0.092
O 2a 0.757 0.500 0.256
O 4b 0.841 0.248 0.596
O 4b 0.672 0.246 0.425
O 2a 0.757 0.000 0.760
O 2a 0.923 0.000 0.928
O 4b 0.503 0.246 0.257
O 4b 0.841 0.745 0.094
O 2a 0.923 0.500 0.427
O 2a 0.590 0.000 0.589
K has 12 O at 2.73–3.00 Å; Rb has 12 O at 2.80–2.97 Å; Nb has 6 O at 1.87–2.20 Å; Tl has 12 O at 2.75–3.01 Å.
By those neighbours, the K polyhedra share corners and faces with one another and form sheets; the Rb polyhedra share corners with one another and form sheets; the Nb polyhedra share corners with one another and form a three-dimensional network; the Tl polyhedra share corners with one another and form sheets. All the bonds between cations and anions together form a three-dimensional network.

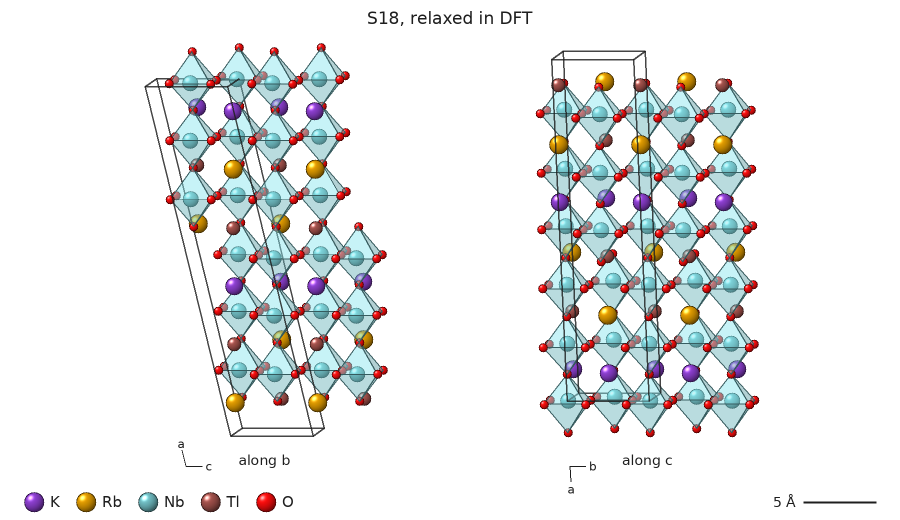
S18, relaxed in DFT, seen along b (left) and along c (right), with its conventional cell outlined. Polyhedra are drawn round Nb, and the bonds of K, Rb and Tl are left out.

Volume 13.35 Å³/atom. Energy 0.0 meV/atom above DFT's lowest, where the learned potential had +1.3 above its own lowest of these.
On the final k-mesh, 4×4×2, the largest force is 0.042 eV/Å.
The gap is 1.66 eV, and the smallest direct one 1.82 eV.
The valence top lies at D, and is 50% Tl s, 45% O p and 4% Nb d. Its inverse masses along x, y and z are 0.08, 1.60 and 1.49 per electron mass.
The conduction bottom lies at Γ, and is 81% Nb d and 15% O p. Its inverse masses along x, y and z are 2.15, 0.25 and 0.90 per electron mass.
The relaxation and the bands in r²SCAN+rVV10 took 17.97 CPU core-hours.
In our DFT code, on that code's own k-mesh, r²SCAN without rVV10 gives a gap of 1.89 eV and the hybrid with 18.9% exact exchange 3.01 eV. That share is 1/ε∞, with ε∞ = 5.30 from r²SCAN's linear response for a separately relaxed structure of the compound. Adding the shift gives 2.78 eV.
The r²SCAN and hybrid runs together took 1.8 CPU core-hours.
The bands nearest the valence top, in eV from it:
Γ: -1.27 -1.25 -1.21 -0.61 1.66 1.69 1.76 1.85
C: -1.74 -1.71 -0.85 -0.61 2.47 2.48 2.50 2.80
C_2: -1.74 -1.71 -0.85 -0.61 2.47 2.48 2.50 2.80
Y_2: -1.31 -1.29 -1.21 -0.71 1.71 1.72 1.85 2.08
M_2: -1.71 -1.68 -0.85 -0.70 2.44 2.44 2.69 2.69
D: -1.32 -1.31 -0.07 0.00 1.89 1.90 2.57 2.59
D_2: -1.32 -1.31 -0.07 0.00 1.89 1.90 2.57 2.59
A: -1.68 -1.65 -0.82 -0.73 2.66 2.67 2.69 2.69
L_2: -1.46 -1.26 -0.07 0.00 1.82 2.10 2.21 2.98
V_2: -1.72 -1.70 -0.79 -0.66 2.42 2.45 2.71 2.75
0.5 of the way from Γ to C: -1.42 -1.38 -1.31 -0.56 1.81 2.07 2.10 2.15
0.5 of the way from C_2 to Y_2: -1.47 -1.44 -1.39 -0.58 1.92 1.96 2.07 2.23
0.5 of the way from Y_2 to Γ: -1.30 -1.29 -1.21 -0.66 1.69 1.75 1.80 1.85
0.5 of the way from Γ to M_2: -1.43 -1.41 -1.36 -0.59 1.94 1.94 2.19 2.23
0.5 of the way from M_2 to D: -1.43 -1.42 -0.45 -0.35 2.00 2.01 2.74 2.78
0.5 of the way from D_2 to A: -1.42 -1.41 -0.43 -0.36 2.13 2.13 2.58 2.60
0.5 of the way from A to Γ: -1.44 -1.42 -1.35 -0.59 1.94 2.07 2.17 2.22
0.5 of the way from L_2 to Γ: -1.70 -1.26 -0.97 -0.41 1.76 2.50 2.52 2.60
0.5 of the way from Γ to V_2: -1.42 -1.39 -1.35 -0.56 1.81 2.03 2.06 2.12
The density of states per eV and atom, smeared by 0.1 eV, against the energy in eV from the valence top. An orbital's share counts only what lies in the atoms' spheres. Energies with no states are left out. Columns: total, O p, Nb d, Tl s, Tl p.
-6.6: 0.06 0.02 0.01 0.01 0.00
-6.4: 0.29 0.11 0.04 0.04 0.00
-6.2: 0.46 0.22 0.09 0.03 0.00
-6.0: 0.59 0.30 0.12 0.02 0.00
-5.8: 0.66 0.34 0.12 0.02 0.00
-5.6: 0.48 0.25 0.08 0.01 0.00
-5.4: 0.31 0.16 0.04 0.00 0.00
-5.2: 0.42 0.22 0.06 0.00 0.00
-5.0: 0.65 0.33 0.09 0.00 0.00
-4.8: 0.72 0.37 0.09 0.00 0.00
-4.6: 0.69 0.36 0.08 0.00 0.00
-4.4: 0.75 0.39 0.09 0.00 0.00
-4.2: 0.76 0.40 0.08 0.00 0.00
-4.0: 0.87 0.47 0.10 0.00 0.00
-3.8: 0.84 0.46 0.09 0.00 0.00
-3.6: 0.84 0.48 0.07 0.01 0.00
-3.4: 0.65 0.38 0.05 0.01 0.00
-3.2: 0.59 0.36 0.04 0.01 0.00
-3.0: 0.78 0.49 0.04 0.01 0.00
-2.8: 0.71 0.45 0.03 0.01 0.00
-2.6: 0.78 0.52 0.03 0.01 0.00
-2.4: 1.24 0.85 0.03 0.01 0.00
-2.2: 1.28 0.91 0.02 0.00 0.00
-2.0: 0.75 0.54 0.01 0.00 0.00
-1.8: 0.70 0.52 0.01 0.00 0.00
-1.6: 0.51 0.39 0.00 0.01 0.00
-1.4: 0.55 0.41 0.00 0.02 0.00
-1.2: 0.15 0.11 0.00 0.01 0.00
-1.0: 0.08 0.03 0.00 0.03 0.00
-0.8: 0.07 0.03 0.00 0.03 0.00
-0.6: 0.13 0.05 0.01 0.05 0.00
-0.4: 0.20 0.08 0.01 0.08 0.00
-0.2: 0.04 0.02 0.00 0.02 0.00
0.0: 0.03 0.01 0.00 0.01 0.00
1.6: 0.03 0.00 0.02 0.00 0.00
1.8: 0.16 0.02 0.09 0.00 0.00
2.0: 0.31 0.04 0.18 0.00 0.00
2.2: 0.32 0.04 0.19 0.00 0.00
2.4: 0.26 0.04 0.15 0.00 0.00
2.6: 0.43 0.07 0.25 0.00 0.00
2.8: 0.35 0.05 0.20 0.00 0.00
3.0: 0.32 0.05 0.18 0.00 0.00
3.2: 0.72 0.13 0.42 0.00 0.00
3.4: 0.78 0.15 0.45 0.00 0.00
3.6: 0.71 0.14 0.42 0.00 0.00
3.8: 0.55 0.10 0.33 0.00 0.00
4.0: 0.50 0.09 0.30 0.00 0.00
4.2: 0.35 0.06 0.22 0.00 0.00
4.4: 0.17 0.03 0.11 0.00 0.00
4.6: 0.04 0.01 0.03 0.00 0.00
4.8: 0.03 0.00 0.02 0.00 0.00
5.0: 0.09 0.00 0.06 0.00 0.00
5.2: 0.10 0.01 0.06 0.00 0.00
5.4: 0.20 0.01 0.10 0.00 0.02
5.6: 0.39 0.03 0.14 0.00 0.05
5.8: 0.55 0.06 0.26 0.00 0.04
6.0: 0.27 0.03 0.12 0.00 0.03

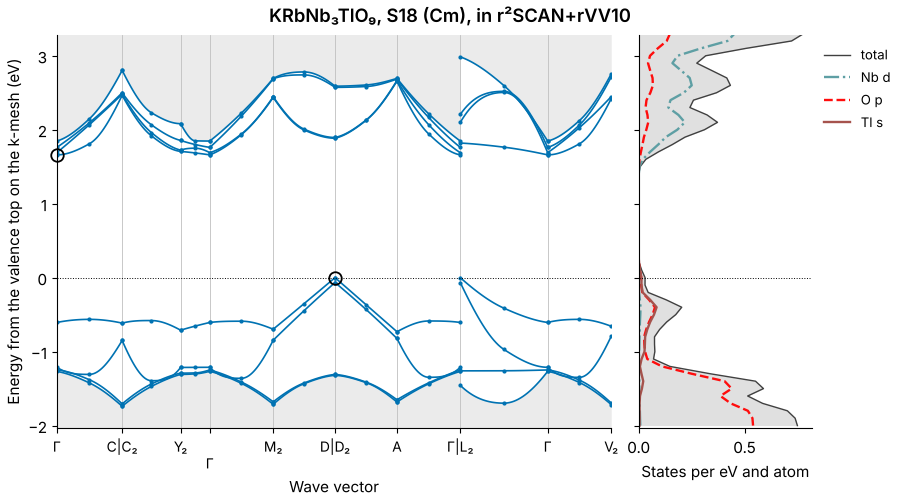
Bands and density of states of S18, in its cell of 30 atoms. The gap is 1.66 eV and indirect. The valence top lies at D with most weight on Tl s, and the conduction bottom at Γ with most on Nb d. Dots are calculated levels and lines join them in order of energy; only 8 bands round the valence top were kept, and any others lie in the grey areas. Rings mark the band edges.
